# The electronic structure of TiSi3PbSe9, state by state

The nominal charges in TiSi3PbSe9 are Ti +4, Si +4, Pb +2 and Se -2. A search with a learned interatomic potential found its low states, of which a few were chosen to stand for the rest. The states were relaxed in DFT (VASP 6.6.1, r²SCAN+rVV10, PAW, a cutoff of 600 eV, no spin-orbit coupling and no U), keeping their symmetry. They were picked by the potential's energies, as the lowest states of the close polymorphs and of some unlike ones, with samples of the orderings, so some low states are left out. The relaxations used a coarser k-mesh than the final energies and bands. A structure is given by its space group, its conventional cell in Å and degrees, and one atom of each site, with its Wyckoff position and fractional coordinates. Wave vectors and meshes refer to the primitive cell that was calculated, which isn't always the one printed. An atom's neighbours are those within 1.2 times the distance of its nearest, with each distance scaled by the two atoms' covalent radii, and any within the sum of those radii.

F1-1, one ordering of polymorph F1, has 42 atoms in the cell that was calculated.
Its relaxation, from the learned potential's structure, with the volume in Å³/atom, the pressure in GPa, the largest force in eV/Å and the energy in meV/atom above the last step's:
26.059 +1.12 0.305 +3.12
26.544 +0.76 0.303 +2.10
26.762 +0.04 0.050 +0.06
26.745 +0.03 0.016 0.00
Relaxed:
P1; a 3.646, b 9.404, c 33.443, α 90.5, β 93.1, γ 101.1
Ti 0.883 0.777 0.706
Ti 0.192 0.691 0.406
Ti 0.851 0.340 0.071
Si 0.785 0.401 0.884
Si 0.948 0.717 0.894
Si 0.551 0.073 0.748
Si 0.461 0.073 0.562
Si 0.614 0.394 0.550
Si 0.524 0.394 0.366
Si 0.120 0.723 0.227
Si 0.274 0.041 0.217
Si 0.182 0.044 0.030
Pb 0.200 0.425 0.692
Pb 0.875 0.040 0.422
Pb 0.534 0.691 0.086
Se 0.012 0.962 0.780
Se 0.848 0.577 0.837
Se 0.528 0.874 0.899
Se 0.343 0.657 0.746
Se 0.785 0.639 0.648
Se 0.674 0.310 0.755
Se 0.470 0.973 0.685
Se 0.885 0.541 0.941
Se 0.205 0.244 0.879
Se 0.289 0.826 0.465
Se 0.497 0.204 0.505
Se 0.187 0.547 0.543
Se 0.607 0.497 0.429
Se 0.062 0.502 0.334
Se 0.402 0.157 0.358
Se 0.732 0.811 0.366
Se 0.578 0.263 0.607
Se 0.888 0.920 0.569
Se 0.948 0.476 0.130
Se 0.158 0.856 0.170
Se 0.848 0.195 0.211
Se 0.264 0.144 0.093
Se 0.722 0.154 0.998
Se 0.061 0.807 0.023
Se 0.391 0.460 0.031
Se 0.235 0.908 0.273
Se 0.546 0.569 0.233
Ti has 5 Se at 2.31–2.68 Å; Si has 4 Se at 2.19–2.35 Å; Pb has 5 Se at 2.78–3.09 Å.
By those neighbours, the Ti polyhedra share edges with one another and form chains; the Si polyhedra share corners and edges with one another and form chains; the Pb polyhedra share edges with one another and form chains. All the bonds between cations and anions together form chains and sheets.

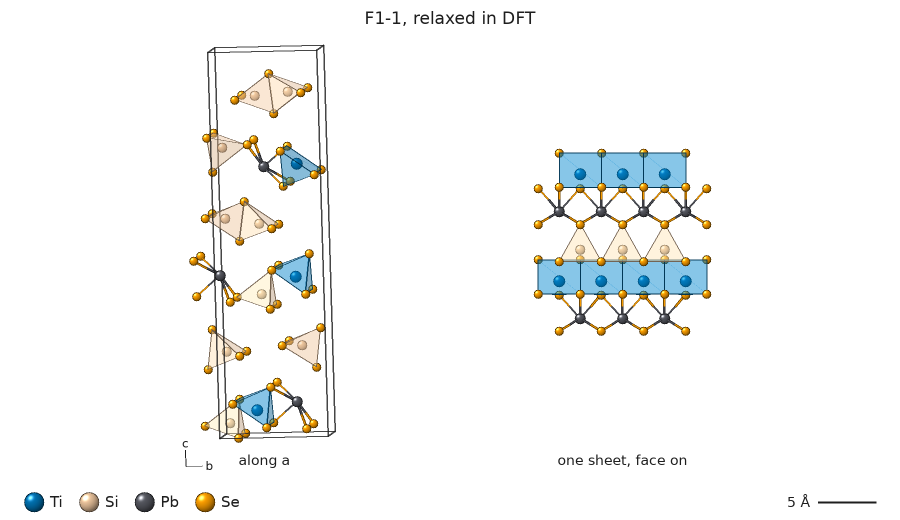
F1-1, relaxed in DFT, seen along a (left) and as one sheet, face on (right), with its conventional cell outlined. Polyhedra are drawn round Ti and Si.

Volume 26.75 Å³/atom. Energy +8.8 meV/atom above DFT's lowest, where the learned potential had 0.0 above its own lowest of these.
On the final k-mesh, 7×3×1, the largest force is 0.040 eV/Å.
The gap is 0.34 eV, and direct to within 0.005 eV.
The valence top lies at k = (0.000, 0.000, 0.000) in the calculated cell's axes, and is 99% Se p. Its inverse masses along x, y and z are 2.76, 0.03 and 0.00 per electron mass.
The conduction bottom lies at k = (0.000, 0.333, 0.000) in the calculated cell's axes, and is 84% Ti d and 8% Se p. Its inverse masses along x, y and z are 2.34, 0.11 and 0.00 per electron mass.
The relaxation and the bands in r²SCAN+rVV10 took 4708 s on 16 CPU cores (Intel(R) Xeon(R) Processor).
In our DFT code, on that code's own k-mesh, r²SCAN without rVV10 gives a gap of 0.34 eV and the hybrid with 12.9% exact exchange 1.13 eV. That share is 1/ε∞, with ε∞ = 7.72 from r²SCAN's linear response for F2-1, since this one's own ε∞ wasn't calculated. Adding the shift gives 1.14 eV.
The density of states per eV and atom, smeared by 0.1 eV, against the energy in eV from the valence top. An orbital's share counts only what lies in the atoms' spheres. Energies with no states are left out. Columns: total, Si s, Si p, Ti d, Se p, Pb p.
-8.0: 0.24 0.05 0.00 0.00 0.03 0.00
-7.8: 0.28 0.05 0.00 0.00 0.04 0.00
-7.6: 0.26 0.05 0.00 0.00 0.05 0.00
-7.4: 0.24 0.05 0.00 0.00 0.04 0.00
-7.2: 0.25 0.05 0.00 0.00 0.05 0.00
-7.0: 0.13 0.03 0.00 0.00 0.02 0.00
-6.8: 0.07 0.01 0.00 0.00 0.01 0.00
-6.6: 0.03 0.01 0.00 0.00 0.01 0.00
-6.4: 0.01 0.00 0.00 0.00 0.00 0.00
-6.2: 0.11 0.00 0.01 0.00 0.03 0.00
-6.0: 0.06 0.00 0.01 0.00 0.02 0.00
-5.8: 0.18 0.00 0.02 0.00 0.06 0.00
-5.6: 0.23 0.00 0.03 0.00 0.07 0.00
-5.4: 0.45 0.00 0.05 0.00 0.14 0.00
-5.2: 0.48 0.00 0.05 0.00 0.16 0.00
-5.0: 0.61 0.00 0.06 0.00 0.21 0.00
-4.8: 0.66 0.00 0.06 0.01 0.23 0.00
-4.6: 0.62 0.00 0.06 0.01 0.21 0.00
-4.4: 0.68 0.00 0.05 0.01 0.24 0.01
-4.2: 0.56 0.00 0.04 0.01 0.20 0.01
-4.0: 0.63 0.00 0.04 0.01 0.23 0.01
-3.8: 0.68 0.00 0.04 0.01 0.26 0.01
-3.6: 0.63 0.00 0.03 0.01 0.24 0.01
-3.4: 0.72 0.00 0.03 0.02 0.28 0.01
-3.2: 0.73 0.00 0.03 0.03 0.29 0.01
-3.0: 0.82 0.00 0.03 0.05 0.33 0.01
-2.8: 0.81 0.00 0.02 0.06 0.33 0.01
-2.6: 0.84 0.00 0.02 0.06 0.36 0.01
-2.4: 0.86 0.00 0.02 0.05 0.38 0.01
-2.2: 0.84 0.00 0.01 0.03 0.38 0.01
-2.0: 0.74 0.00 0.01 0.03 0.35 0.01
-1.8: 0.76 0.00 0.01 0.03 0.37 0.01
-1.6: 0.76 0.00 0.00 0.03 0.37 0.01
-1.4: 0.78 0.00 0.00 0.02 0.39 0.01
-1.2: 0.64 0.00 0.00 0.02 0.32 0.01
-1.0: 0.55 0.00 0.00 0.02 0.28 0.00
-0.8: 0.32 0.00 0.00 0.02 0.16 0.00
-0.6: 0.20 0.00 0.00 0.01 0.11 0.00
-0.4: 0.11 0.00 0.00 0.00 0.06 0.00
-0.2: 0.03 0.00 0.00 0.00 0.01 0.00
0.0: 0.03 0.00 0.00 0.00 0.02 0.00
0.2: 0.01 0.00 0.00 0.01 0.00 0.00
0.4: 0.05 0.00 0.00 0.03 0.00 0.00
0.6: 0.15 0.00 0.00 0.08 0.01 0.00
0.8: 0.29 0.00 0.00 0.16 0.02 0.00
1.0: 0.47 0.01 0.00 0.24 0.04 0.01
1.2: 0.50 0.01 0.01 0.26 0.04 0.01
1.4: 0.50 0.01 0.01 0.25 0.05 0.01
1.6: 0.40 0.01 0.01 0.17 0.05 0.01
1.8: 0.48 0.03 0.01 0.12 0.08 0.02
2.0: 0.54 0.03 0.02 0.10 0.09 0.02
2.2: 0.61 0.04 0.02 0.13 0.10 0.02
2.4: 0.71 0.04 0.02 0.16 0.12 0.02
2.6: 0.68 0.04 0.03 0.14 0.13 0.02
2.8: 0.62 0.04 0.03 0.11 0.12 0.02
3.0: 0.53 0.03 0.04 0.07 0.10 0.02
3.2: 0.54 0.02 0.04 0.05 0.10 0.03
3.4: 0.53 0.02 0.04 0.03 0.09 0.05
3.6: 0.55 0.01 0.04 0.02 0.09 0.05
3.8: 0.68 0.01 0.06 0.02 0.12 0.06
4.0: 0.70 0.01 0.07 0.02 0.13 0.05
4.2: 0.60 0.01 0.07 0.01 0.11 0.04

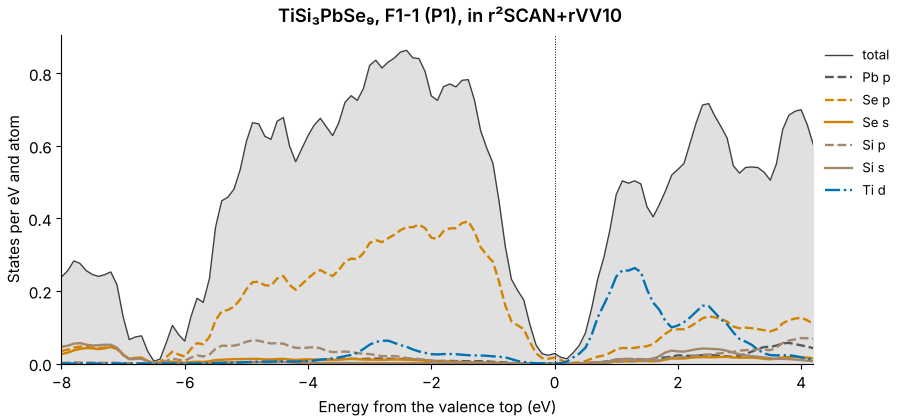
Density of states of F1-1, smeared by 0.1 eV. The gap on the k-mesh is 0.34 eV. The valence top has most weight on Se p, and the conduction bottom on Ti d. No bands along a path were calculated for this cell of 42 atoms.

F1-SQS, a special quasirandom structure of polymorph F1, has 42 atoms in the cell that was calculated.
Relaxed:
P1; a 3.648, b 9.330, c 33.446, α 92.2, β 91.7, γ 98.0
Ti 0.700 0.956 0.556
Ti 0.621 0.318 0.404
Ti 0.990 0.026 0.011
Si 0.784 0.589 0.874
Si 0.534 0.278 0.700
Si 0.637 0.952 0.754
Si 0.595 0.636 0.546
Si 0.074 0.012 0.418
Si 0.255 0.614 0.376
Si 0.556 0.177 0.236
Si 0.437 0.869 0.217
Si 0.647 0.374 0.073
Pb 0.199 0.296 0.903
Pb 0.119 0.616 0.683
Pb 0.338 0.736 0.104
Se 0.178 0.041 0.791
Se 0.687 0.375 0.838
Se 0.726 0.006 0.940
Se 0.071 0.365 0.739
Se 0.517 0.385 0.642
Se 0.643 0.713 0.749
Se 0.542 0.033 0.690
Se 0.785 0.517 0.938
Se 0.331 0.734 0.859
Se 0.592 0.161 0.458
Se 0.655 0.800 0.497
Se 0.037 0.479 0.542
Se 0.197 0.497 0.434
Se 0.705 0.512 0.339
Se 0.451 0.849 0.377
Se 0.069 0.176 0.365
Se 0.655 0.772 0.604
Se 0.259 0.121 0.565
Se 0.150 0.346 0.116
Se 0.493 0.056 0.175
Se 0.877 0.712 0.207
Se 0.936 0.963 0.079
Se 0.430 0.848 0.986
Se 0.568 0.232 0.015
Se 0.756 0.596 0.047
Se 0.498 0.988 0.278
Se 0.114 0.332 0.245
Ti has 4 to 6 Se at 2.36–2.65 Å; Si has 4 or 5 Se at 2.20–2.85 Å; Pb has 4 or 5 Se at 2.85–3.30 Å; Se–Se contacts of 2.36 Å.
By those neighbours, the Ti polyhedra share corners and edges with one another and form chains; the Si polyhedra share corners and edges with one another and form chains; the Pb polyhedra share edges with one another and form chains. All the bonds between cations and anions together form chains and sheets.
Volume 26.80 Å³/atom. Energy +89.8 meV/atom above DFT's lowest, where the learned potential had +86.0 above its own lowest of these.
On the final k-mesh, 6×3×1, the largest force is 0.041 eV/Å.
The gap is 0.05 eV, and direct.
The valence top lies at k = (0.000, 0.333, 0.000) in the calculated cell's axes, and is 97% Se p. Its inverse masses along x, y and z are 3.54, 0.02 and 0.00 per electron mass.
The conduction bottom lies at k = (0.000, 0.333, 0.000) in the calculated cell's axes, and is 81% Ti d and 10% Se p. Its inverse masses along x, y and z are 2.24, -0.01 and 0.00 per electron mass.
The relaxation and the bands in r²SCAN+rVV10 took 18074 s on 16 CPU cores (AMD EPYC).

F2-1, one ordering of polymorph F2, has 56 atoms in the cell that was calculated.
Its relaxation, from the learned potential's structure, with the volume in Å³/atom, the pressure in GPa, the largest force in eV/Å and the energy in meV/atom above the last step's:
25.908 +1.02 0.226 +5.82
26.430 +0.62 0.221 +4.42
26.742 -0.02 0.056 +2.87
26.803 -0.03 0.033 +2.69
26.803 -0.07 0.103 +0.38
26.351 +0.21 0.103 +0.41
26.592 +0.03 0.021 0.00
Relaxed:
P-1; a 6.136, b 14.655, c 16.666, α 84.2, β 88.1, γ 87.7
Ti 2i 0.190 0.702 0.450
Ti 2i 0.615 0.778 0.541
Si 2i 0.481 0.843 0.945
Si 2i 0.295 0.679 0.032
Si 2i 0.965 0.919 0.837
Si 2i 0.812 0.596 0.140
Si 2i 0.757 0.690 0.331
Si 2i 0.041 0.800 0.659
Pb 2i 0.509 0.000 0.678
Pb 2i 0.269 0.492 0.295
Se 2i 0.476 0.625 0.529
Se 2i 0.323 0.856 0.464
Se 2i 0.408 0.800 0.676
Se 2i 0.332 0.822 0.073
Se 2i 0.951 0.676 0.597
Se 2i 0.816 0.897 0.965
Se 2i 0.447 0.700 0.904
Se 2i 0.319 0.957 0.860
Se 2i 0.389 0.687 0.314
Se 2i 0.908 0.781 0.790
Se 2i 0.847 0.808 0.399
Se 2i 0.883 0.725 0.200
Se 2i 0.111 0.537 0.790
Se 2i 0.861 0.912 0.578
Se 2i 0.942 0.573 0.406
Se 2i 0.456 0.562 0.113
Se 2i 0.122 0.954 0.242
Se 2i 0.956 0.630 0.012
Ti has 6 Se at 2.41–2.82 Å; Si has 4 Se at 2.21–2.33 Å; Pb has 5 Se at 2.81–3.28 Å.
By those neighbours, the Ti polyhedra share edges with one another and form chains; the Si polyhedra share corners and edges with one another and form chains; no two Pb share an anion. All the bonds between cations and anions together form a three-dimensional network.

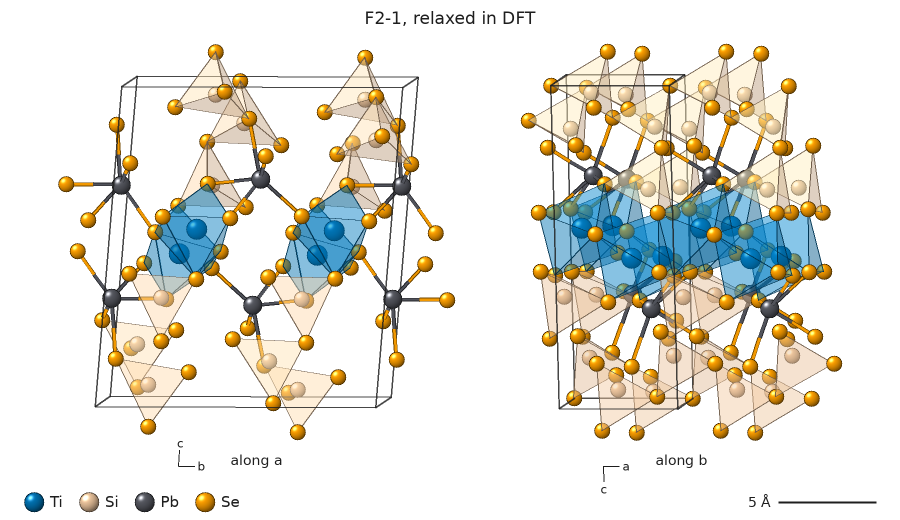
F2-1, relaxed in DFT, seen along a (left) and along b (right), with its conventional cell outlined. Polyhedra are drawn round Ti and Si.

Volume 26.59 Å³/atom. Energy 0.0 meV/atom above DFT's lowest, where the learned potential had +0.1 above its own lowest of these.
On the final k-mesh, 4×2×2, the largest force is 0.022 eV/Å.
The gap is 0.84 eV, and the smallest direct one 0.90 eV.
The valence top lies at k = (0.000, 0.000, 0.500) in the calculated cell's axes, and is 81% Se p, 11% Ti d and 3% Pb p. Its inverse masses along x, y and z are 2.87, 0.25 and 0.04 per electron mass.
The conduction bottom lies at k = (0.500, 0.500, 0.500) in the calculated cell's axes, and is 81% Ti d and 11% Se p. Its inverse masses along x, y and z are -0.01, 0.00 and 0.03 per electron mass.
The relaxation and the bands in r²SCAN+rVV10 took 20355 s on 16 CPU cores (AMD EPYC).
In our DFT code, on that code's own k-mesh, r²SCAN without rVV10 gives a gap of 0.87 eV and the hybrid with 12.9% exact exchange 1.56 eV. That share is 1/ε∞, with ε∞ = 7.72 from r²SCAN's linear response for this state. Adding the shift gives 1.54 eV.
The bands nearest the valence top, in eV from it:
Γ: -0.44 -0.44 -0.37 -0.37 -0.32 -0.27 -0.12 0.00 0.89 0.93 1.17 1.31 1.34 1.35 1.43 1.44
X: -0.55 -0.53 -0.48 -0.38 -0.37 -0.36 -0.25 -0.20 0.85 0.89 1.03 1.08 1.28 1.31 1.55 1.62
Y: -0.48 -0.46 -0.38 -0.35 -0.28 -0.23 -0.11 0.00 0.90 0.93 1.18 1.31 1.33 1.35 1.43 1.43
Z: -0.48 -0.46 -0.42 -0.35 -0.32 -0.24 -0.09 -0.05 0.89 0.93 1.22 1.23 1.35 1.37 1.42 1.44
R: -0.56 -0.55 -0.50 -0.39 -0.39 -0.32 -0.24 -0.19 0.84 0.90 1.05 1.12 1.23 1.31 1.56 1.61
T: -0.49 -0.43 -0.41 -0.32 -0.27 -0.25 -0.07 -0.04 0.88 0.93 1.23 1.24 1.35 1.37 1.42 1.44
U: -0.56 -0.56 -0.49 -0.40 -0.38 -0.37 -0.24 -0.22 0.85 0.90 1.04 1.12 1.24 1.31 1.56 1.62
V: -0.54 -0.53 -0.48 -0.45 -0.33 -0.31 -0.24 -0.24 0.85 0.89 1.04 1.09 1.27 1.30 1.56 1.61
0.2 of the way from Γ to X: -0.48 -0.44 -0.41 -0.37 -0.28 -0.27 -0.23 -0.09 0.90 0.93 1.16 1.25 1.35 1.38 1.39 1.43
0.4 of the way from Γ to X: -0.49 -0.44 -0.42 -0.37 -0.36 -0.27 -0.24 -0.20 0.89 0.93 1.12 1.17 1.29 1.35 1.46 1.48
0.6 of the way from Γ to X: -0.48 -0.44 -0.42 -0.37 -0.35 -0.31 -0.26 -0.24 0.87 0.91 1.09 1.12 1.26 1.30 1.52 1.54
0.8 of the way from Γ to X: -0.47 -0.47 -0.44 -0.41 -0.35 -0.33 -0.28 -0.23 0.86 0.89 1.05 1.09 1.27 1.30 1.55 1.60
0.2 of the way from Y to Γ: -0.49 -0.45 -0.38 -0.35 -0.28 -0.23 -0.11 0.00 0.90 0.93 1.18 1.31 1.33 1.35 1.43 1.43
0.4 of the way from Y to Γ: -0.49 -0.45 -0.39 -0.35 -0.28 -0.25 -0.12 0.00 0.90 0.93 1.18 1.31 1.34 1.35 1.43 1.43
0.6 of the way from Y to Γ: -0.46 -0.45 -0.39 -0.36 -0.28 -0.27 -0.12 0.00 0.90 0.93 1.17 1.31 1.34 1.35 1.43 1.44
0.8 of the way from Y to Γ: -0.45 -0.44 -0.38 -0.37 -0.30 -0.28 -0.12 0.00 0.89 0.93 1.17 1.31 1.34 1.35 1.43 1.44
0.2 of the way from Γ to Z: -0.45 -0.43 -0.38 -0.37 -0.31 -0.27 -0.12 -0.01 0.89 0.93 1.17 1.31 1.34 1.35 1.42 1.44
0.4 of the way from Γ to Z: -0.46 -0.44 -0.40 -0.36 -0.31 -0.27 -0.12 -0.02 0.89 0.93 1.18 1.29 1.34 1.36 1.42 1.44
0.6 of the way from Γ to Z: -0.47 -0.45 -0.41 -0.35 -0.31 -0.25 -0.11 -0.03 0.89 0.93 1.19 1.27 1.35 1.36 1.42 1.44
0.8 of the way from Γ to Z: -0.47 -0.46 -0.42 -0.35 -0.32 -0.24 -0.10 -0.05 0.89 0.93 1.20 1.25 1.35 1.37 1.42 1.44
0.2 of the way from R to Γ: -0.55 -0.50 -0.46 -0.43 -0.38 -0.30 -0.24 -0.21 0.84 0.91 1.05 1.14 1.25 1.29 1.53 1.60
0.4 of the way from R to Γ: -0.53 -0.45 -0.43 -0.41 -0.35 -0.33 -0.26 -0.22 0.85 0.94 1.07 1.17 1.26 1.29 1.48 1.56
0.6 of the way from R to Γ: -0.49 -0.44 -0.43 -0.40 -0.36 -0.27 -0.25 -0.19 0.88 0.95 1.12 1.20 1.28 1.34 1.43 1.47
0.8 of the way from R to Γ: -0.48 -0.45 -0.42 -0.36 -0.28 -0.26 -0.22 -0.09 0.90 0.93 1.16 1.27 1.34 1.38 1.39 1.43
0.2 of the way from Γ to T: -0.46 -0.44 -0.39 -0.36 -0.30 -0.27 -0.12 -0.01 0.89 0.93 1.17 1.31 1.34 1.35 1.43 1.44
0.4 of the way from Γ to T: -0.48 -0.46 -0.40 -0.35 -0.29 -0.25 -0.11 -0.02 0.89 0.93 1.18 1.29 1.34 1.36 1.42 1.44
0.6 of the way from Γ to T: -0.48 -0.45 -0.40 -0.33 -0.28 -0.24 -0.10 -0.03 0.89 0.93 1.20 1.27 1.35 1.36 1.42 1.44
0.8 of the way from Γ to T: -0.48 -0.44 -0.41 -0.32 -0.27 -0.24 -0.08 -0.04 0.88 0.93 1.21 1.25 1.35 1.37 1.42 1.44
0.2 of the way from U to Γ: -0.53 -0.49 -0.43 -0.41 -0.39 -0.33 -0.26 -0.24 0.85 0.91 1.03 1.14 1.25 1.29 1.53 1.61
0.4 of the way from U to Γ: -0.51 -0.47 -0.46 -0.39 -0.35 -0.32 -0.28 -0.22 0.85 0.94 1.06 1.17 1.26 1.29 1.48 1.57
0.6 of the way from U to Γ: -0.49 -0.47 -0.42 -0.40 -0.38 -0.27 -0.26 -0.19 0.88 0.95 1.11 1.20 1.28 1.34 1.43 1.48
0.8 of the way from U to Γ: -0.48 -0.44 -0.42 -0.37 -0.29 -0.27 -0.23 -0.09 0.90 0.93 1.16 1.26 1.34 1.38 1.39 1.43
0.2 of the way from Γ to V: -0.49 -0.44 -0.41 -0.36 -0.27 -0.26 -0.22 -0.09 0.90 0.93 1.16 1.25 1.35 1.38 1.39 1.43
0.4 of the way from Γ to V: -0.48 -0.44 -0.40 -0.39 -0.35 -0.28 -0.23 -0.19 0.89 0.93 1.12 1.17 1.29 1.34 1.45 1.47
0.6 of the way from Γ to V: -0.49 -0.44 -0.42 -0.39 -0.36 -0.32 -0.26 -0.23 0.87 0.91 1.09 1.12 1.26 1.30 1.52 1.54
0.8 of the way from Γ to V: -0.53 -0.48 -0.46 -0.42 -0.36 -0.33 -0.26 -0.23 0.85 0.89 1.06 1.10 1.26 1.29 1.56 1.59
The density of states per eV and atom, smeared by 0.1 eV, against the energy in eV from the valence top. An orbital's share counts only what lies in the atoms' spheres. Energies with no states are left out. Columns: total, Si s, Si p, Ti d, Se p, Se d, Pb s, Pb p.
-8.0: 0.48 0.05 0.00 0.00 0.05 0.00 0.17 0.00
-7.8: 0.26 0.05 0.00 0.00 0.04 0.00 0.05 0.00
-7.6: 0.29 0.07 0.00 0.00 0.05 0.00 0.01 0.00
-7.4: 0.25 0.06 0.00 0.00 0.04 0.00 0.01 0.00
-7.2: 0.14 0.03 0.00 0.00 0.03 0.00 0.01 0.00
-7.0: 0.20 0.04 0.00 0.00 0.04 0.00 0.01 0.00
-6.8: 0.20 0.04 0.00 0.00 0.04 0.00 0.01 0.00
-6.6: 0.14 0.03 0.00 0.00 0.03 0.00 0.00 0.00
-6.4: 0.19 0.03 0.00 0.00 0.04 0.00 0.01 0.00
-6.2: 0.22 0.04 0.00 0.00 0.04 0.00 0.01 0.00
-6.0: 0.10 0.02 0.00 0.00 0.02 0.00 0.00 0.00
-5.8: 0.02 0.00 0.00 0.00 0.00 0.00 0.00 0.00
-5.2: 0.05 0.00 0.01 0.00 0.02 0.00 0.00 0.00
-5.0: 0.33 0.00 0.04 0.00 0.11 0.00 0.00 0.00
-4.8: 0.61 0.00 0.06 0.00 0.20 0.00 0.00 0.00
-4.6: 0.60 0.00 0.06 0.00 0.20 0.00 0.00 0.00
-4.4: 0.57 0.00 0.06 0.01 0.19 0.00 0.00 0.00
-4.2: 0.54 0.00 0.05 0.01 0.18 0.00 0.00 0.00
-4.0: 0.52 0.00 0.04 0.01 0.18 0.00 0.00 0.00
-3.8: 0.57 0.00 0.04 0.01 0.20 0.00 0.00 0.00
-3.6: 0.69 0.00 0.05 0.01 0.25 0.00 0.00 0.01
-3.4: 0.63 0.00 0.04 0.01 0.23 0.00 0.00 0.01
-3.2: 0.58 0.00 0.03 0.02 0.22 0.00 0.00 0.01
-3.0: 0.68 0.00 0.04 0.02 0.26 0.00 0.00 0.01
-2.8: 0.74 0.00 0.04 0.03 0.29 0.00 0.00 0.01
-2.6: 0.81 0.00 0.04 0.04 0.32 0.00 0.00 0.01
-2.4: 0.85 0.00 0.04 0.05 0.34 0.00 0.00 0.01
-2.2: 0.79 0.00 0.03 0.04 0.33 0.00 0.00 0.01
-2.0: 0.79 0.00 0.02 0.04 0.33 0.00 0.00 0.01
-1.8: 0.74 0.00 0.02 0.03 0.32 0.00 0.00 0.01
-1.6: 0.76 0.00 0.01 0.03 0.34 0.00 0.00 0.01
-1.4: 0.78 0.00 0.01 0.03 0.35 0.00 0.01 0.01
-1.2: 0.77 0.00 0.01 0.03 0.36 0.00 0.01 0.01
-1.0: 0.82 0.00 0.01 0.03 0.39 0.00 0.01 0.01
-0.8: 0.74 0.00 0.01 0.02 0.36 0.00 0.01 0.01
-0.6: 0.87 0.00 0.01 0.02 0.44 0.00 0.01 0.01
-0.4: 0.81 0.00 0.00 0.02 0.42 0.00 0.01 0.01
-0.2: 0.41 0.00 0.00 0.01 0.22 0.00 0.00 0.00
0.0: 0.08 0.00 0.00 0.00 0.04 0.00 0.00 0.00
0.6: 0.01 0.00 0.00 0.00 0.00 0.00 0.00 0.00
0.8: 0.18 0.00 0.00 0.11 0.01 0.00 0.00 0.00
1.0: 0.30 0.00 0.00 0.18 0.02 0.01 0.00 0.00
1.2: 0.38 0.00 0.00 0.23 0.02 0.01 0.00 0.01
1.4: 0.39 0.00 0.00 0.24 0.03 0.01 0.00 0.01
1.6: 0.25 0.00 0.00 0.14 0.03 0.00 0.00 0.01
1.8: 0.25 0.00 0.00 0.14 0.03 0.00 0.00 0.01
2.0: 0.26 0.00 0.00 0.16 0.03 0.00 0.00 0.00
2.2: 0.21 0.00 0.00 0.11 0.02 0.00 0.00 0.01
2.4: 0.33 0.01 0.01 0.10 0.04 0.01 0.00 0.03
2.6: 0.45 0.02 0.01 0.12 0.06 0.01 0.00 0.03
2.8: 0.69 0.03 0.02 0.16 0.11 0.02 0.00 0.05
3.0: 0.68 0.04 0.02 0.12 0.12 0.02 0.00 0.05
3.2: 0.62 0.04 0.02 0.09 0.12 0.02 0.00 0.04
3.4: 0.66 0.04 0.03 0.08 0.13 0.02 0.00 0.04
3.6: 0.66 0.05 0.03 0.06 0.14 0.03 0.00 0.05
3.8: 0.70 0.04 0.04 0.05 0.14 0.03 0.00 0.05
4.0: 0.66 0.03 0.04 0.04 0.13 0.03 0.00 0.05
4.2: 0.64 0.02 0.05 0.03 0.12 0.03 0.00 0.05
4.4: 0.56 0.01 0.05 0.02 0.11 0.02 0.00 0.04
4.6: 0.47 0.01 0.05 0.01 0.09 0.02 0.00 0.02
4.8: 0.52 0.01 0.06 0.01 0.09 0.03 0.00 0.02
5.0: 0.43 0.00 0.06 0.01 0.07 0.02 0.00 0.01
5.2: 0.52 0.01 0.07 0.01 0.09 0.03 0.00 0.02
5.4: 0.56 0.01 0.07 0.01 0.10 0.03 0.00 0.02
5.6: 0.53 0.01 0.07 0.01 0.09 0.03 0.00 0.02
5.8: 0.55 0.00 0.07 0.01 0.09 0.04 0.00 0.01
6.0: 0.52 0.00 0.07 0.01 0.09 0.04 0.00 0.01
6.2: 0.42 0.00 0.06 0.00 0.06 0.03 0.00 0.01
6.4: 0.35 0.00 0.04 0.00 0.05 0.03 0.00 0.01
6.6: 0.32 0.00 0.04 0.00 0.04 0.03 0.00 0.00
6.8: 0.38 0.00 0.03 0.00 0.04 0.03 0.00 0.00
7.0: 0.49 0.00 0.03 0.00 0.04 0.04 0.00 0.01
7.2: 0.60 0.00 0.02 0.01 0.05 0.06 0.00 0.01
7.4: 0.61 0.00 0.02 0.01 0.05 0.06 0.00 0.01
7.6: 0.64 0.00 0.02 0.01 0.05 0.06 0.00 0.01
7.8: 0.69 0.00 0.02 0.01 0.06 0.07 0.00 0.01
8.0: 0.70 0.00 0.02 0.01 0.06 0.07 0.00 0.01
8.2: 0.71 0.00 0.02 0.01 0.06 0.08 0.00 0.01
8.4: 0.73 0.00 0.02 0.01 0.06 0.08 0.00 0.01
8.6: 0.70 0.00 0.02 0.01 0.06 0.08 0.00 0.01

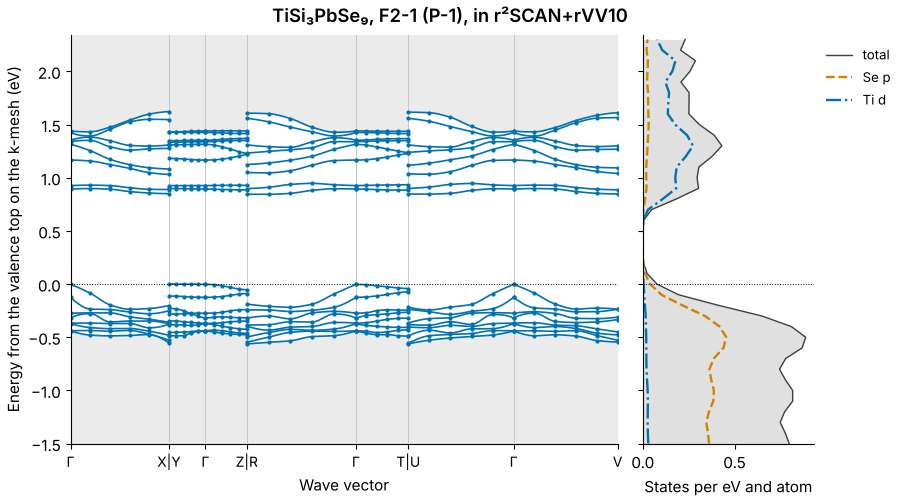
Bands and density of states of F2-1, in its cell of 56 atoms. The gap is 0.84 eV and indirect. The valence top lies at k = (0.00, 0.00, 0.50) in the calculated cell's axes with most weight on Se p, and the conduction bottom at k = (0.50, 0.50, 0.50) in the calculated cell's axes with most on Ti d. Dots are calculated levels and lines join them in order of energy; only 16 bands round the valence top were kept, and any others lie in the grey areas.

S108, an ordered state, has 28 atoms in the cell that was calculated.
Relaxed:
P1; a 6.348, b 10.608, c 12.428, α 97.5, β 102.1, γ 92.9
Ti 0.098 0.408 0.122
Ti 0.589 0.273 0.115
Si 0.116 0.781 0.181
Si 0.395 0.643 0.657
Si 0.147 0.390 0.648
Si 0.900 0.142 0.653
Si 0.648 0.893 0.662
Si 0.638 0.979 0.205
Pb 0.621 0.611 0.062
Pb 0.096 0.060 0.073
Se 0.788 0.343 0.640
Se 0.483 0.802 0.256
Se 0.594 0.015 0.026
Se 0.832 0.049 0.801
Se 0.230 0.493 0.510
Se 0.758 0.692 0.673
Se 0.024 0.762 0.998
Se 0.995 0.607 0.243
Se 0.999 0.955 0.286
Se 0.287 0.846 0.653
Se 0.985 0.276 0.237
Se 0.766 0.376 0.975
Se 0.305 0.543 0.795
Se 0.710 0.989 0.516
Se 0.255 0.187 0.649
Se 0.252 0.278 0.974
Se 0.507 0.156 0.277
Se 0.489 0.459 0.227
Ti has 5 or 6 Se at 2.32–2.82 Å; Si has 4 Se at 2.20–2.35 Å; Pb has 5 or 8 Se at 2.86–3.44 Å (uncounted ones from 3.46).
By those neighbours, the Ti polyhedra share edges with one another and form chains; the Si polyhedra share corners and edges with one another and form chains; the Pb polyhedra share corners with one another and form chains. All the bonds between cations and anions together form sheets.
Volume 28.88 Å³/atom. Energy +15.5 meV/atom above DFT's lowest, where the learned potential had +12.9 above its own lowest of these.
On the final k-mesh, 4×2×2, the largest force is 0.020 eV/Å.
The gap is 1.29 eV, and the smallest direct one 1.53 eV.
The valence top lies at Y, and is 70% Se p and 22% Ti d. Its inverse masses along x, y and z are 2.30, 0.30 and 0.01 per electron mass.
The conduction bottom lies at R_2, and is 87% Ti d and 7% Se p. Its inverse masses along x, y and z are 0.84, 0.16 and 0.18 per electron mass.
The relaxation and the bands in r²SCAN+rVV10 took 4285 s on 16 CPU cores (Intel(R) Xeon(R) Processor).
In our DFT code, on that code's own k-mesh, r²SCAN without rVV10 gives a gap of 1.36 eV and the hybrid with 12.9% exact exchange 2.12 eV. That share is 1/ε∞, with ε∞ = 7.72 from r²SCAN's linear response for F2-1, since this one's own ε∞ wasn't calculated. Adding the shift gives 2.04 eV.

S13, an ordered state, has 28 atoms in the cell that was calculated.
Relaxed:
P1; a 7.250, b 9.266, c 12.480, α 108.5, β 98.5, γ 101.2
Ti 0.560 0.128 0.777
Ti 0.062 0.132 0.779
Si 0.349 0.758 0.288
Si 0.283 0.458 0.326
Si 0.294 0.914 0.920
Si 0.850 0.758 0.290
Si 0.784 0.459 0.330
Si 0.794 0.916 0.923
Pb 0.343 0.373 0.662
Pb 0.906 0.535 0.769
Se 0.382 0.708 0.457
Se 0.734 0.688 0.945
Se 0.004 0.311 0.349
Se 0.132 0.907 0.272
Se 0.529 0.134 0.591
Se 0.883 0.319 0.884
Se 0.248 0.507 0.157
Se 0.241 0.903 0.732
Se 0.605 0.078 0.008
Se 0.884 0.710 0.459
Se 0.252 0.683 0.936
Se 0.501 0.311 0.349
Se 0.631 0.905 0.269
Se 0.998 0.139 0.592
Se 0.384 0.324 0.874
Se 0.749 0.506 0.161
Se 0.744 0.902 0.735
Se 0.108 0.081 0.005
Ti has 5 Se at 2.32–2.67 Å; Si has 4 Se at 2.19–2.35 Å; Pb has 3 Se at 2.79–2.81 Å.
By those neighbours, the Ti polyhedra share edges with one another and form chains; the Si polyhedra share corners and edges with one another and form chains; no two Pb share an anion. All the bonds between cations and anions together form chains and sheets.
Volume 27.15 Å³/atom. Energy +15.7 meV/atom above DFT's lowest, where the learned potential had +5.0 above its own lowest of these.
On the final k-mesh, 4×3×2, the largest force is 0.077 eV/Å.
The gap is 0.64 eV, and the smallest direct one 0.65 eV.
The valence top lies at Γ, and is 98% Se p. Its inverse masses along x, y and z are 3.21, 0.14 and 0.03 per electron mass.
The conduction bottom lies at Z, and is 84% Ti d and 8% Se p. Its inverse masses along x, y and z are 2.61, 0.19 and 0.04 per electron mass.
The relaxation and the bands in r²SCAN+rVV10 took 2139 s on 16 CPU cores (AMD EPYC).
In our DFT code, on that code's own k-mesh, r²SCAN without rVV10 gives a gap of 0.64 eV and the hybrid with 12.9% exact exchange 1.44 eV. That share is 1/ε∞, with ε∞ = 7.72 from r²SCAN's linear response for F2-1, since this one's own ε∞ wasn't calculated. Adding the shift gives 1.43 eV.

S15, an ordered state, has 14 atoms in the cell that was calculated.
Its relaxation, from the learned potential's structure, with the volume in Å³/atom, the pressure in GPa, the largest force in eV/Å and the energy in meV/atom above the last step's:
26.605 +1.00 0.314 +2.48
27.140 +0.61 0.311 +1.56
27.240 +0.06 0.035 +0.02
27.240 +0.04 0.005 0.00
Relaxed:
P1; a 3.634, b 9.414, c 12.049, α 71.2, β 81.5, γ 78.9
Ti 0.318 0.784 0.776
Si 0.184 0.532 0.302
Si 0.329 0.202 0.342
Si 0.637 0.032 0.892
Pb 0.004 0.454 0.730
Se 0.435 0.721 0.602
Se 0.198 0.338 0.474
Se 0.898 0.039 0.365
Se 0.741 0.006 0.708
Se 0.163 0.885 0.988
Se 0.511 0.259 0.915
Se 0.844 0.614 0.894
Se 0.314 0.396 0.171
Se 0.614 0.695 0.281
Ti has 5 Se at 2.31–2.68 Å; Si has 4 Se at 2.19–2.35 Å; Pb has 5 Se at 2.78–3.07 Å.
By those neighbours, the Ti polyhedra share edges with one another and form chains; the Si polyhedra share corners and edges with one another and form chains; the Pb polyhedra share edges with one another and form chains. All the bonds between cations and anions together form chains and sheets.

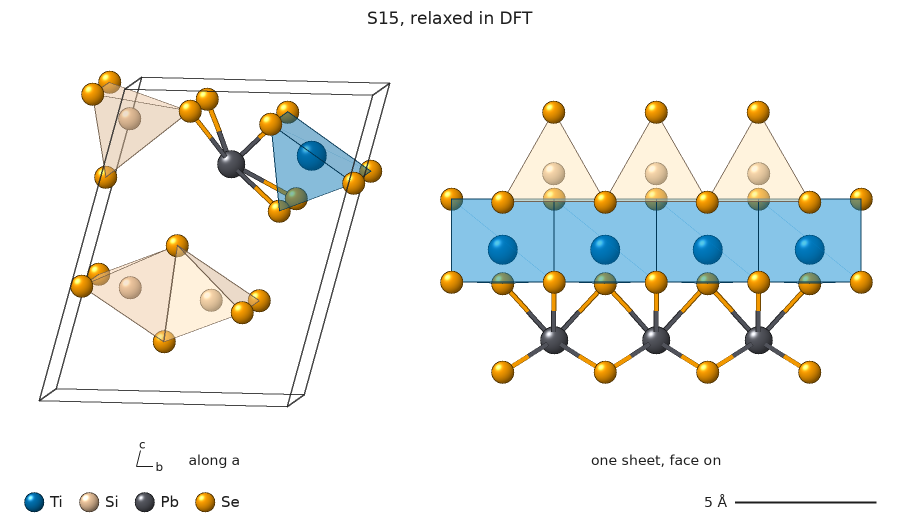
S15, relaxed in DFT, seen along a (left) and as one sheet, face on (right), with its conventional cell outlined. Polyhedra are drawn round Ti and Si.

Volume 27.24 Å³/atom. Energy +14.5 meV/atom above DFT's lowest, where the learned potential had +5.7 above its own lowest of these.
On the final k-mesh, 7×3×2, the largest force is 0.015 eV/Å.
The gap is 0.87 eV, and direct.
The valence top lies at Γ, and is 98% Se p. Its inverse masses along x, y and z are 3.19, 0.16 and 0.05 per electron mass.
The conduction bottom lies at T, and is 85% Ti d and 8% Se p. Its inverse masses along x, y and z are 2.55, 0.09 and 0.14 per electron mass.
The relaxation and the bands in r²SCAN+rVV10 took 1152 s on 16 CPU cores (AMD EPYC).
In our DFT code, on that code's own k-mesh, r²SCAN without rVV10 gives a gap of 0.90 eV and the hybrid with 12.9% exact exchange 1.69 eV. That share is 1/ε∞, with ε∞ = 7.72 from r²SCAN's linear response for F2-1, since this one's own ε∞ wasn't calculated. Adding the shift gives 1.67 eV.
The bands nearest the valence top, in eV from it:
Γ: -1.00 -0.84 -0.82 -0.61 -0.46 -0.35 -0.12 0.00 0.93 1.30 1.47 1.88 2.10 2.15 2.58 3.03
X: -2.11 -1.94 -1.90 -1.61 -1.52 -1.32 -1.19 -1.00 1.39 1.55 1.82 2.00 2.49 2.56 2.75 2.83
Y: -1.26 -0.93 -0.81 -0.61 -0.47 -0.36 -0.08 -0.03 0.92 1.30 1.46 1.86 2.14 2.15 2.55 3.00
Z: -1.42 -0.85 -0.79 -0.71 -0.64 -0.53 -0.05 -0.01 0.89 1.54 1.72 1.90 2.05 2.13 2.70 2.97
R: -2.11 -1.92 -1.90 -1.61 -1.53 -1.32 -1.19 -1.00 1.39 1.55 1.82 2.00 2.49 2.56 2.75 2.84
T: -1.18 -0.82 -0.81 -0.61 -0.61 -0.53 -0.08 0.00 0.87 1.53 1.74 1.81 2.04 2.13 2.63 3.08
U: -2.12 -1.89 -1.80 -1.67 -1.56 -1.36 -1.23 -0.98 1.40 1.54 1.84 2.10 2.28 2.49 2.82 2.92
V: -2.12 -1.90 -1.80 -1.67 -1.55 -1.36 -1.23 -0.98 1.40 1.54 1.84 2.09 2.29 2.48 2.82 2.93
0.25 of the way from Γ to X: -1.46 -1.20 -1.08 -0.91 -0.86 -0.54 -0.46 -0.28 1.13 1.62 1.99 2.41 2.54 2.61 2.76 3.02
0.5 of the way from Γ to X: -1.98 -1.72 -1.53 -1.33 -1.23 -1.02 -0.85 -0.68 1.29 1.62 1.93 2.43 2.67 2.85 3.08 3.41
0.75 of the way from Γ to X: -2.13 -1.93 -1.75 -1.55 -1.49 -1.30 -1.04 -0.99 1.37 1.58 1.87 2.14 2.55 2.70 2.80 2.99
0.25 of the way from Y to Γ: -1.19 -0.93 -0.81 -0.61 -0.47 -0.35 -0.09 -0.02 0.92 1.31 1.46 1.87 2.13 2.15 2.55 3.00
0.5 of the way from Y to Γ: -1.06 -0.93 -0.82 -0.61 -0.47 -0.35 -0.10 -0.01 0.92 1.30 1.47 1.88 2.12 2.15 2.56 3.00
0.75 of the way from Y to Γ: -1.00 -0.88 -0.82 -0.61 -0.46 -0.35 -0.11 0.00 0.92 1.30 1.47 1.88 2.11 2.15 2.57 3.02
0.25 of the way from Γ to Z: -1.08 -0.85 -0.82 -0.61 -0.47 -0.40 -0.11 0.00 0.92 1.33 1.50 1.92 2.08 2.15 2.60 3.02
0.5 of the way from Γ to Z: -1.22 -0.91 -0.81 -0.62 -0.50 -0.49 -0.08 0.00 0.90 1.40 1.58 1.97 2.04 2.14 2.63 2.99
0.75 of the way from Γ to Z: -1.33 -0.91 -0.80 -0.64 -0.62 -0.52 -0.06 -0.01 0.89 1.49 1.68 1.93 2.04 2.14 2.68 2.97
0.25 of the way from R to Γ: -2.13 -1.93 -1.75 -1.55 -1.48 -1.31 -1.04 -0.99 1.37 1.58 1.87 2.14 2.55 2.71 2.79 2.99
0.5 of the way from R to Γ: -1.98 -1.72 -1.52 -1.33 -1.23 -1.02 -0.85 -0.68 1.29 1.62 1.93 2.42 2.67 2.85 3.08 3.42
0.75 of the way from R to Γ: -1.46 -1.20 -1.08 -0.91 -0.86 -0.54 -0.46 -0.28 1.13 1.62 1.99 2.41 2.54 2.61 2.77 3.02
0.25 of the way from Γ to T: -1.06 -0.86 -0.82 -0.61 -0.47 -0.36 -0.11 0.00 0.91 1.33 1.49 1.91 2.08 2.15 2.60 3.02
0.5 of the way from Γ to T: -1.21 -0.89 -0.81 -0.61 -0.49 -0.40 -0.09 -0.01 0.89 1.39 1.57 1.94 2.04 2.14 2.62 3.04
0.75 of the way from Γ to T: -1.20 -0.88 -0.81 -0.61 -0.52 -0.51 -0.08 0.00 0.88 1.48 1.68 1.87 2.04 2.14 2.63 3.08
0.25 of the way from U to Γ: -2.12 -1.96 -1.70 -1.56 -1.47 -1.27 -1.08 -1.00 1.36 1.58 1.87 2.25 2.38 2.71 2.87 2.94
0.5 of the way from U to Γ: -1.93 -1.73 -1.57 -1.29 -1.22 -1.03 -0.86 -0.66 1.29 1.62 1.93 2.43 2.66 2.87 3.10 3.38
0.75 of the way from U to Γ: -1.44 -1.21 -1.11 -0.92 -0.85 -0.54 -0.47 -0.27 1.13 1.62 1.99 2.42 2.52 2.61 2.76 3.04
0.25 of the way from Γ to V: -1.44 -1.21 -1.11 -0.92 -0.85 -0.54 -0.47 -0.27 1.13 1.62 1.99 2.42 2.52 2.61 2.76 3.04
0.5 of the way from Γ to V: -1.93 -1.74 -1.57 -1.28 -1.23 -1.03 -0.86 -0.66 1.29 1.62 1.93 2.43 2.66 2.87 3.10 3.37
0.75 of the way from Γ to V: -2.11 -1.96 -1.70 -1.56 -1.47 -1.26 -1.07 -1.00 1.36 1.58 1.87 2.25 2.38 2.71 2.86 2.94
The density of states per eV and atom, smeared by 0.1 eV, against the energy in eV from the valence top. An orbital's share counts only what lies in the atoms' spheres. Energies with no states are left out. Columns: total, Si s, Si p, Ti d, Se s, Se p, Pb s, Pb p.
-8.0: 0.33 0.07 0.00 0.00 0.03 0.05 0.05 0.00
-7.8: 0.18 0.03 0.00 0.00 0.02 0.03 0.03 0.00
-7.6: 0.19 0.02 0.00 0.00 0.01 0.02 0.07 0.00
-7.4: 0.36 0.08 0.00 0.00 0.05 0.06 0.02 0.00
-7.2: 0.27 0.06 0.00 0.00 0.04 0.05 0.01 0.00
-7.0: 0.28 0.06 0.00 0.00 0.05 0.05 0.01 0.00
-6.8: 0.31 0.06 0.00 0.00 0.06 0.06 0.01 0.00
-6.6: 0.09 0.02 0.00 0.00 0.02 0.02 0.00 0.00
-5.6: 0.07 0.00 0.01 0.00 0.00 0.02 0.00 0.00
-5.4: 0.31 0.00 0.04 0.00 0.02 0.10 0.00 0.00
-5.2: 0.14 0.00 0.02 0.00 0.00 0.04 0.00 0.00
-5.0: 0.49 0.00 0.05 0.00 0.01 0.16 0.00 0.00
-4.8: 0.46 0.00 0.04 0.00 0.01 0.14 0.00 0.00
-4.6: 0.60 0.00 0.06 0.00 0.01 0.20 0.00 0.00
-4.4: 0.78 0.01 0.08 0.01 0.01 0.27 0.00 0.00
-4.2: 0.69 0.00 0.07 0.01 0.01 0.24 0.00 0.00
-4.0: 0.67 0.00 0.05 0.01 0.01 0.24 0.00 0.00
-3.8: 0.54 0.00 0.04 0.01 0.01 0.20 0.00 0.00
-3.6: 0.47 0.00 0.03 0.01 0.01 0.17 0.00 0.01
-3.4: 0.64 0.00 0.05 0.01 0.01 0.24 0.00 0.01
-3.2: 0.69 0.00 0.04 0.01 0.01 0.26 0.00 0.01
-3.0: 0.75 0.00 0.03 0.02 0.01 0.29 0.00 0.02
-2.8: 0.87 0.00 0.03 0.03 0.01 0.35 0.00 0.02
-2.6: 0.79 0.00 0.02 0.05 0.01 0.32 0.00 0.01
-2.4: 0.80 0.00 0.02 0.07 0.01 0.33 0.00 0.01
-2.2: 0.89 0.00 0.02 0.07 0.01 0.38 0.00 0.01
-2.0: 0.88 0.00 0.01 0.04 0.01 0.39 0.01 0.01
-1.8: 0.70 0.00 0.01 0.03 0.01 0.32 0.01 0.01
-1.6: 0.72 0.00 0.01 0.03 0.01 0.33 0.01 0.01
-1.4: 0.83 0.00 0.01 0.03 0.01 0.40 0.01 0.01
-1.2: 0.85 0.00 0.00 0.03 0.01 0.42 0.01 0.01
-1.0: 0.81 0.00 0.00 0.03 0.00 0.41 0.01 0.01
-0.8: 0.57 0.00 0.00 0.02 0.00 0.29 0.01 0.01
-0.6: 0.58 0.00 0.00 0.02 0.00 0.29 0.01 0.01
-0.4: 0.29 0.00 0.00 0.02 0.00 0.14 0.01 0.00
-0.2: 0.13 0.00 0.00 0.01 0.00 0.07 0.00 0.00
0.0: 0.14 0.00 0.00 0.00 0.00 0.08 0.00 0.00
0.2: 0.01 0.00 0.00 0.00 0.00 0.01 0.00 0.00
0.8: 0.05 0.00 0.00 0.03 0.00 0.00 0.00 0.00
1.0: 0.08 0.00 0.00 0.05 0.00 0.01 0.00 0.00
1.2: 0.29 0.00 0.00 0.16 0.00 0.02 0.00 0.00
1.4: 0.47 0.01 0.01 0.23 0.01 0.04 0.00 0.01
1.6: 0.55 0.01 0.01 0.28 0.01 0.05 0.00 0.02
1.8: 0.48 0.01 0.01 0.27 0.01 0.04 0.00 0.01
2.0: 0.50 0.02 0.01 0.21 0.01 0.06 0.00 0.02
2.2: 0.31 0.02 0.01 0.07 0.01 0.06 0.00 0.01
2.4: 0.49 0.05 0.01 0.06 0.01 0.10 0.00 0.02
2.6: 0.84 0.04 0.03 0.20 0.02 0.13 0.00 0.02
2.8: 0.79 0.05 0.03 0.15 0.02 0.14 0.00 0.02
3.0: 0.70 0.03 0.03 0.16 0.01 0.12 0.00 0.03
3.2: 0.52 0.03 0.02 0.10 0.01 0.10 0.00 0.02
3.4: 0.48 0.03 0.02 0.07 0.02 0.09 0.00 0.02
3.6: 0.58 0.02 0.05 0.04 0.02 0.10 0.00 0.03
3.8: 0.50 0.01 0.05 0.02 0.02 0.08 0.00 0.03
4.0: 0.61 0.01 0.04 0.03 0.02 0.10 0.00 0.07
4.2: 0.57 0.01 0.04 0.02 0.02 0.10 0.00 0.05
4.4: 0.75 0.01 0.07 0.02 0.02 0.13 0.00 0.06
4.6: 0.78 0.01 0.09 0.01 0.02 0.14 0.00 0.05
4.8: 0.61 0.00 0.08 0.01 0.01 0.11 0.00 0.02
5.0: 0.55 0.00 0.08 0.01 0.01 0.10 0.00 0.03
5.2: 0.49 0.01 0.05 0.01 0.01 0.10 0.00 0.02
5.4: 0.33 0.00 0.04 0.00 0.01 0.07 0.00 0.01

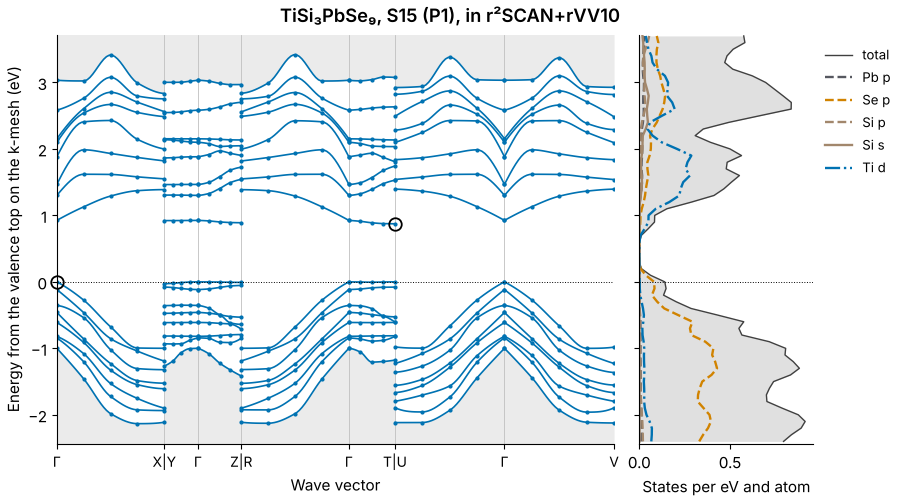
Bands and density of states of S15, in its cell of 14 atoms. The gap is 0.87 eV and direct to within 0.005 eV. The valence top lies at Γ with most weight on Se p, and the conduction bottom at T with most on Ti d. Dots are calculated levels and lines join them in order of energy; only 16 bands round the valence top were kept, and any others lie in the grey areas. Rings mark the band edges.

S17, an ordered state, has 28 atoms in the cell that was calculated.
Its relaxation, from the learned potential's structure, with the volume in Å³/atom, the pressure in GPa, the largest force in eV/Å and the energy in meV/atom above the last step's:
25.897 +1.16 0.236 +11.29
26.417 +0.73 0.229 +10.15
26.523 +0.07 0.070 +8.24
26.520 +0.02 0.030 +8.20
26.520 -0.07 0.082 +0.38
27.052 -0.42 0.091 +0.98
26.531 +0.03 0.029 0.00
Relaxed:
P1; a 3.608, b 11.942, c 18.158, α 108.3, β 90.0, γ 90.0
Ti 0.023 0.029 0.013
Ti 0.523 0.191 0.916
Si 0.523 0.641 0.203
Si 0.524 0.231 0.399
Si 0.523 0.864 0.108
Si 0.524 0.605 0.714
Si 0.525 0.798 0.595
Si 0.524 0.008 0.493
Pb 0.024 0.424 0.296
Pb 0.023 0.408 0.821
Se 0.524 0.427 0.424
Se 0.023 0.549 0.127
Se 0.023 0.787 0.025
Se 0.023 0.234 0.032
Se 0.024 0.916 0.418
Se 0.523 0.060 0.127
Se 0.024 0.144 0.320
Se 0.523 0.841 0.226
Se 0.524 0.628 0.323
Se 0.523 0.404 0.944
Se 0.024 0.497 0.647
Se 0.025 0.700 0.524
Se 0.524 0.209 0.519
Se 0.523 0.962 0.917
Se 0.525 0.998 0.616
Se 0.023 0.134 0.818
Se 0.525 0.800 0.721
Se 0.523 0.615 0.839
Ti has 5 or 6 Se at 2.36–2.74 Å; Si has 4 Se at 2.23–2.34 Å; Pb has 5 Se at 2.89–3.51 Å.
By those neighbours, the Ti polyhedra share edges with one another and form chains; the Si polyhedra share corners with one another and form chains; the Pb polyhedra share edges with one another and form chains. All the bonds between cations and anions together form sheets.

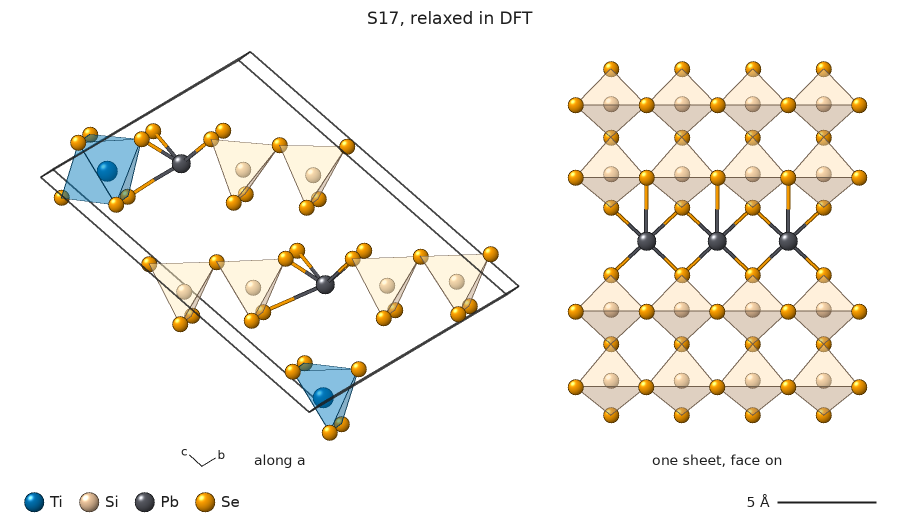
S17, relaxed in DFT, seen along a (left) and as one sheet, face on (right), with its conventional cell outlined. Polyhedra are drawn round Ti and Si.

Volume 26.53 Å³/atom. Energy +10.4 meV/atom above DFT's lowest, where the learned potential had +5.9 above its own lowest of these.
On the final k-mesh, 6×2×2, the largest force is 0.024 eV/Å.
The gap is 0.36 eV, and direct to within rounding.
The valence top lies at Z, and is 93% Se p and 5% Ti d. Its inverse masses along x, y and z are 3.31, 0.07 and 0.03 per electron mass.
The conduction bottom lies at Z, and is 78% Ti d, 14% Se p and 3% Se d. Its inverse masses along x, y and z are 2.77, 0.06 and 0.02 per electron mass.
The relaxation and the bands in r²SCAN+rVV10 took 5168 s on 16 CPU cores (AMD EPYC).
In our DFT code, on that code's own k-mesh, r²SCAN without rVV10 gives a gap of 0.37 eV and the hybrid with 12.9% exact exchange 1.05 eV. That share is 1/ε∞, with ε∞ = 7.72 from r²SCAN's linear response for F2-1, since this one's own ε∞ wasn't calculated. Adding the shift gives 1.04 eV.
The bands nearest the valence top, in eV from it:
Γ: -0.91 -0.86 -0.71 -0.65 -0.48 -0.29 -0.19 -0.01 0.36 0.70 1.04 1.11 1.26 1.37 1.50 1.53
X: -1.85 -1.72 -1.51 -1.50 -1.39 -1.33 -1.28 -0.65 0.65 0.85 1.24 1.25 1.43 1.61 1.62 1.74
Y: -0.88 -0.87 -0.70 -0.66 -0.47 -0.31 -0.18 -0.01 0.37 0.71 1.06 1.08 1.26 1.40 1.51 1.52
Z: -0.90 -0.81 -0.71 -0.64 -0.45 -0.35 -0.21 0.00 0.36 0.72 1.07 1.24 1.26 1.35 1.39 1.53
R_2: -1.87 -1.74 -1.62 -1.49 -1.45 -1.28 -1.14 -0.65 0.67 0.71 1.14 1.24 1.42 1.58 1.66 1.88
T_2: -0.92 -0.81 -0.71 -0.64 -0.46 -0.33 -0.22 0.00 0.36 0.72 1.08 1.23 1.26 1.34 1.39 1.54
U_2: -1.83 -1.77 -1.60 -1.48 -1.46 -1.26 -1.14 -0.66 0.67 0.72 1.13 1.24 1.40 1.57 1.66 1.88
V_2: -1.78 -1.67 -1.60 -1.52 -1.38 -1.32 -1.24 -0.66 0.65 0.85 1.24 1.25 1.48 1.61 1.63 1.76
0.5 of the way from Γ to X: -1.51 -1.41 -1.33 -1.26 -1.15 -1.03 -0.99 -0.81 0.47 0.89 1.10 1.38 1.49 1.58 1.68 2.11
0.5 of the way from Y to Γ: -0.89 -0.86 -0.71 -0.65 -0.48 -0.30 -0.19 -0.01 0.37 0.70 1.05 1.10 1.26 1.39 1.50 1.53
0.5 of the way from Γ to Z: -0.92 -0.83 -0.71 -0.65 -0.47 -0.32 -0.20 0.00 0.36 0.71 1.05 1.17 1.26 1.35 1.46 1.54
0.5 of the way from R_2 to Γ: -1.50 -1.41 -1.34 -1.25 -1.18 -1.06 -0.94 -0.79 0.47 0.89 1.09 1.35 1.49 1.56 1.70 2.12
0.5 of the way from Γ to T_2: -0.88 -0.83 -0.71 -0.65 -0.46 -0.32 -0.20 0.00 0.36 0.71 1.05 1.17 1.26 1.35 1.46 1.54
0.5 of the way from U_2 to Γ: -1.51 -1.43 -1.32 -1.24 -1.19 -1.05 -0.94 -0.79 0.47 0.89 1.09 1.35 1.49 1.56 1.71 2.10
0.5 of the way from Γ to V_2: -1.52 -1.41 -1.33 -1.26 -1.15 -1.03 -0.99 -0.81 0.47 0.89 1.10 1.39 1.49 1.58 1.67 2.12
The density of states per eV and atom, smeared by 0.1 eV, against the energy in eV from the valence top. An orbital's share counts only what lies in the atoms' spheres. Energies with no states are left out. Columns: total, Si s, Si p, Ti d, Se p, Pb s, Pb p.
-8.0: 0.40 0.06 0.01 0.00 0.05 0.09 0.00
-7.8: 0.21 0.03 0.00 0.00 0.03 0.04 0.00
-7.6: 0.14 0.03 0.00 0.00 0.02 0.01 0.00
-7.4: 0.14 0.03 0.00 0.00 0.02 0.01 0.00
-7.2: 0.12 0.02 0.00 0.00 0.02 0.00 0.00
-7.0: 0.13 0.03 0.00 0.00 0.02 0.00 0.00
-6.8: 0.11 0.02 0.00 0.00 0.02 0.00 0.00
-6.6: 0.13 0.03 0.00 0.00 0.02 0.00 0.00
-6.4: 0.05 0.01 0.00 0.00 0.01 0.00 0.00
-6.2: 0.05 0.00 0.00 0.00 0.01 0.00 0.00
-6.0: 0.14 0.00 0.02 0.00 0.05 0.00 0.00
-5.8: 0.13 0.00 0.02 0.00 0.04 0.00 0.00
-5.6: 0.30 0.00 0.03 0.00 0.10 0.00 0.00
-5.4: 0.35 0.00 0.04 0.00 0.11 0.00 0.00
-5.2: 0.36 0.00 0.03 0.00 0.11 0.00 0.00
-5.0: 0.63 0.00 0.06 0.00 0.20 0.00 0.00
-4.8: 0.56 0.00 0.05 0.00 0.19 0.00 0.00
-4.6: 0.56 0.00 0.05 0.01 0.19 0.00 0.00
-4.4: 0.68 0.00 0.05 0.01 0.24 0.00 0.00
-4.2: 0.65 0.00 0.05 0.01 0.23 0.00 0.00
-4.0: 0.67 0.00 0.05 0.01 0.25 0.00 0.01
-3.8: 0.73 0.00 0.04 0.02 0.27 0.00 0.01
-3.6: 0.85 0.00 0.06 0.02 0.33 0.00 0.01
-3.4: 0.87 0.00 0.05 0.02 0.34 0.00 0.01
-3.2: 0.80 0.00 0.04 0.03 0.32 0.00 0.01
-3.0: 0.75 0.00 0.03 0.05 0.30 0.00 0.01
-2.8: 0.69 0.00 0.02 0.06 0.28 0.00 0.01
-2.6: 0.72 0.00 0.01 0.05 0.30 0.00 0.01
-2.4: 0.69 0.00 0.01 0.04 0.30 0.00 0.01
-2.2: 0.69 0.00 0.01 0.02 0.31 0.01 0.01
-2.0: 0.75 0.00 0.01 0.03 0.34 0.01 0.01
-1.8: 0.68 0.00 0.01 0.02 0.32 0.01 0.01
-1.6: 0.84 0.00 0.01 0.02 0.41 0.01 0.01
-1.4: 0.79 0.00 0.00 0.03 0.38 0.01 0.01
-1.2: 0.66 0.00 0.00 0.02 0.33 0.01 0.01
-1.0: 0.61 0.00 0.00 0.02 0.31 0.01 0.01
-0.8: 0.50 0.00 0.00 0.01 0.26 0.01 0.01
-0.6: 0.25 0.00 0.00 0.01 0.13 0.00 0.00
-0.4: 0.09 0.00 0.00 0.00 0.05 0.00 0.00
-0.2: 0.08 0.00 0.00 0.00 0.05 0.00 0.00
0.0: 0.05 0.00 0.00 0.00 0.03 0.00 0.00
0.2: 0.02 0.00 0.00 0.01 0.00 0.00 0.00
0.4: 0.13 0.00 0.00 0.08 0.01 0.00 0.00
0.6: 0.26 0.00 0.00 0.15 0.02 0.00 0.00
0.8: 0.23 0.00 0.00 0.13 0.02 0.00 0.00
1.0: 0.27 0.01 0.00 0.12 0.03 0.00 0.00
1.2: 0.45 0.01 0.01 0.22 0.05 0.00 0.01
1.4: 0.58 0.01 0.01 0.27 0.06 0.00 0.01
1.6: 0.60 0.02 0.01 0.30 0.06 0.00 0.01
1.8: 0.38 0.02 0.01 0.08 0.05 0.00 0.02
2.0: 0.40 0.03 0.01 0.06 0.06 0.00 0.02
2.2: 0.42 0.02 0.01 0.10 0.07 0.00 0.02
2.4: 0.46 0.03 0.01 0.09 0.08 0.00 0.02
2.6: 0.59 0.05 0.02 0.09 0.12 0.00 0.02
2.8: 0.72 0.04 0.02 0.14 0.14 0.00 0.03
3.0: 0.75 0.04 0.03 0.12 0.14 0.00 0.04
3.2: 0.76 0.04 0.03 0.12 0.15 0.00 0.04
3.4: 0.74 0.03 0.04 0.07 0.15 0.00 0.04
3.6: 0.48 0.01 0.04 0.02 0.09 0.00 0.03
3.8: 0.59 0.01 0.06 0.01 0.10 0.00 0.04
4.0: 0.53 0.01 0.06 0.01 0.09 0.00 0.04
4.2: 0.74 0.01 0.09 0.01 0.13 0.00 0.05
4.4: 0.64 0.01 0.07 0.01 0.11 0.00 0.04

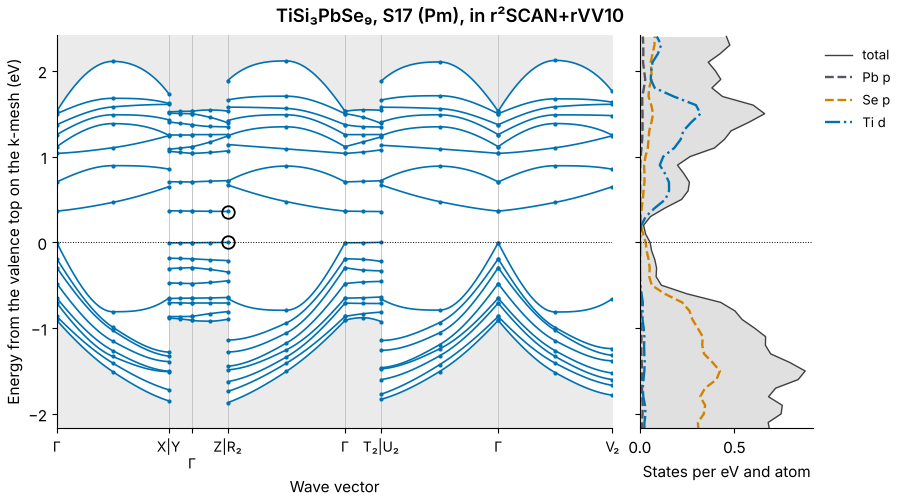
Bands and density of states of S17, in its cell of 28 atoms. The gap is 0.36 eV and direct. The valence top lies at Z with most weight on Se p, and the conduction bottom at Z with most on Ti d. Dots are calculated levels and lines join them in order of energy; only 16 bands round the valence top were kept, and any others lie in the grey areas. Rings mark the band edges.

S21, an ordered state, has 14 atoms in the cell that was calculated.
Relaxed:
Cm; a 30.608, b 3.633, c 6.660, α 90.0, β 90.4, γ 90.0
Ti 2a 0.275 0.000 0.691
Si 2a 0.482 0.000 0.502
Si 2a 0.088 0.500 0.216
Si 2a 0.183 0.500 0.514
Pb 2a 0.382 0.500 0.735
Se 2a 0.317 0.000 0.977
Se 2a 0.412 0.000 0.411
Se 2a 0.014 0.500 0.193
Se 2a 0.216 0.500 0.820
Se 2a 0.213 0.000 0.342
Se 2a 0.114 0.000 0.035
Se 2a 0.309 0.500 0.480
Se 2a 0.110 0.500 0.546
Se 2a 0.003 0.000 0.703
Ti has 5 Se at 2.30–2.70 Å; Si has 4 Se at 2.22–2.34 Å; Pb has 5 Se at 2.80–3.14 Å.
By those neighbours, the Ti polyhedra share edges with one another and form chains; the Si polyhedra share corners with one another and form chains; the Pb polyhedra share edges with one another and form chains. All the bonds between cations and anions together form sheets.
Volume 26.45 Å³/atom. Energy +15.0 meV/atom above DFT's lowest, where the learned potential had +7.2 above its own lowest of these.
On the final k-mesh, 6×4×2, the largest force is 0.024 eV/Å.
The gap is 0.81 eV, and the smallest direct one 0.85 eV.
The valence top lies at M_2, and is 94% Se p. Its inverse masses along x, y and z are 0.06, 3.06 and 0.04 per electron mass.
The conduction bottom lies at Γ, and is 80% Ti d, 8% Se p and 4% Se d. Its inverse masses along x, y and z are 0.54, 2.60 and 0.45 per electron mass.
The relaxation and the bands in r²SCAN+rVV10 took 376 s on 16 CPU cores (AMD EPYC).
In our DFT code, on that code's own k-mesh, r²SCAN without rVV10 gives a gap of 0.83 eV and the hybrid with 12.9% exact exchange 1.60 eV. That share is 1/ε∞, with ε∞ = 7.72 from r²SCAN's linear response for F2-1, since this one's own ε∞ wasn't calculated. Adding the shift gives 1.58 eV.

S23, an ordered state, has 28 atoms in the cell that was calculated.
Its relaxation, from the learned potential's structure, with the volume in Å³/atom, the pressure in GPa, the largest force in eV/Å and the energy in meV/atom above the last step's:
25.943 +1.18 0.228 +3.25
26.464 +0.76 0.220 +1.99
26.643 +0.07 0.100 +0.08
26.650 +0.01 0.058 +0.02
26.647 +0.03 0.003 0.00
Relaxed:
P1; a 3.624, b 12.046, c 17.975, α 108.0, β 90.0, γ 90.0
Ti 0.985 0.354 0.818
Ti 0.485 0.173 0.901
Si 0.985 0.735 0.595
Si 0.985 0.994 0.987
Si 0.984 0.379 0.294
Si 0.984 0.795 0.102
Si 0.984 0.171 0.399
Si 0.985 0.959 0.499
Pb 0.485 0.534 0.699
Pb 0.484 0.591 0.206
Se 0.985 0.542 0.567
Se 0.485 0.497 0.869
Se 0.985 0.312 0.960
Se 0.984 0.803 0.977
Se 0.485 0.050 0.573
Se 0.985 0.000 0.863
Se 0.485 0.823 0.673
Se 0.485 0.180 0.773
Se 0.985 0.341 0.680
Se 0.984 0.602 0.079
Se 0.484 0.481 0.365
Se 0.485 0.266 0.471
Se 0.985 0.762 0.473
Se 0.485 0.108 0.051
Se 0.985 0.973 0.374
Se 0.484 0.890 0.176
Se 0.984 0.183 0.274
Se 0.984 0.389 0.171
Ti has 5 or 6 Se at 2.34–2.75 Å; Si has 4 Se at 2.22–2.34 Å; Pb has 5 Se at 2.89–3.49 Å.
By those neighbours, the Ti polyhedra share edges with one another and form chains; the Si polyhedra share corners with one another and form chains; the Pb polyhedra share edges with one another and form chains. All the bonds between cations and anions together form sheets.

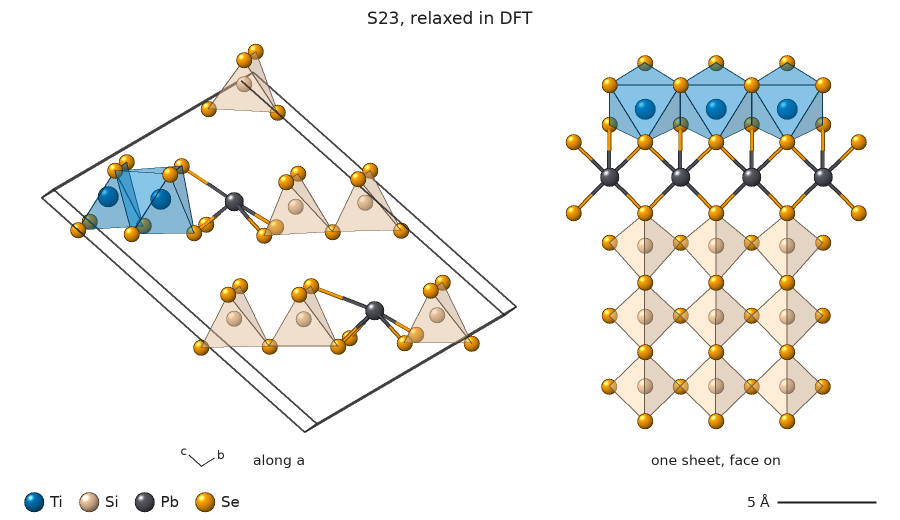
S23, relaxed in DFT, seen along a (left) and as one sheet, face on (right), with its conventional cell outlined. Polyhedra are drawn round Ti and Si.

Volume 26.65 Å³/atom. Energy +13.0 meV/atom above DFT's lowest, where the learned potential had +7.6 above its own lowest of these.
On the final k-mesh, 6×2×2, the largest force is 0.050 eV/Å.
The gap is 0.39 eV, and direct to within 0.005 eV.
The valence top lies at Γ, and is 91% Se p and 6% Ti d. Its inverse masses along x, y and z are 3.40, 0.21 and 0.00 per electron mass.
The conduction bottom lies at Γ, and is 80% Ti d, 12% Se p and 3% Se d. Its inverse masses along x, y and z are 2.68, 0.07 and 0.00 per electron mass.
The relaxation and the bands in r²SCAN+rVV10 took 2359 s on 16 CPU cores (AMD EPYC).
In our DFT code, on that code's own k-mesh, r²SCAN without rVV10 gives a gap of 0.40 eV and the hybrid with 12.9% exact exchange 1.08 eV. That share is 1/ε∞, with ε∞ = 7.72 from r²SCAN's linear response for F2-1, since this one's own ε∞ wasn't calculated. Adding the shift gives 1.08 eV.
The bands nearest the valence top, in eV from it:
Γ: -0.86 -0.82 -0.71 -0.64 -0.53 -0.31 -0.23 0.00 0.39 0.76 1.02 1.16 1.30 1.37 1.45 1.49
X: -1.82 -1.68 -1.60 -1.41 -1.30 -1.22 -1.18 -0.52 0.74 0.84 1.27 1.29 1.56 1.62 1.65 1.85
Y: -0.89 -0.86 -0.70 -0.64 -0.53 -0.31 -0.23 0.00 0.39 0.77 1.03 1.18 1.30 1.31 1.42 1.52
Z: -0.79 -0.76 -0.73 -0.63 -0.46 -0.36 -0.24 -0.02 0.40 0.78 1.08 1.18 1.31 1.34 1.36 1.49
R_2: -1.79 -1.64 -1.51 -1.43 -1.37 -1.26 -1.20 -0.53 0.73 0.89 1.24 1.27 1.34 1.61 1.66 1.70
T_2: -0.80 -0.77 -0.72 -0.64 -0.46 -0.36 -0.24 -0.02 0.40 0.77 1.09 1.21 1.31 1.32 1.35 1.47
U_2: -1.73 -1.68 -1.56 -1.40 -1.38 -1.21 -1.18 -0.54 0.73 0.85 1.25 1.27 1.37 1.61 1.67 1.72
V_2: -1.75 -1.68 -1.61 -1.44 -1.34 -1.22 -1.14 -0.52 0.74 0.86 1.27 1.30 1.56 1.63 1.66 1.79
0.5 of the way from Γ to X: -1.43 -1.42 -1.32 -1.24 -1.09 -0.98 -0.89 -0.67 0.54 0.91 1.17 1.49 1.52 1.63 1.70 2.19
0.5 of the way from Y to Γ: -0.86 -0.85 -0.70 -0.64 -0.53 -0.31 -0.23 0.00 0.39 0.76 1.03 1.17 1.30 1.34 1.44 1.49
0.5 of the way from Γ to Z: -0.82 -0.78 -0.72 -0.63 -0.50 -0.33 -0.24 -0.01 0.40 0.77 1.05 1.15 1.30 1.36 1.41 1.49
0.5 of the way from R_2 to Γ: -1.47 -1.37 -1.35 -1.21 -1.09 -0.98 -0.88 -0.69 0.54 0.92 1.16 1.49 1.51 1.59 1.70 2.14
0.5 of the way from Γ to T_2: -0.82 -0.79 -0.72 -0.63 -0.50 -0.33 -0.24 -0.01 0.40 0.76 1.06 1.18 1.30 1.31 1.41 1.50
0.5 of the way from U_2 to Γ: -1.44 -1.39 -1.34 -1.20 -1.08 -0.98 -0.89 -0.68 0.54 0.92 1.17 1.49 1.51 1.59 1.71 2.14
0.5 of the way from Γ to V_2: -1.47 -1.38 -1.34 -1.24 -1.10 -0.97 -0.88 -0.68 0.54 0.91 1.16 1.50 1.52 1.63 1.69 2.17
The density of states per eV and atom, smeared by 0.1 eV, against the energy in eV from the valence top. An orbital's share counts only what lies in the atoms' spheres. Energies with no states are left out. Columns: total, Si s, Si p, Ti d, Se p, Pb s.
-8.0: 0.42 0.07 0.01 0.00 0.06 0.08
-7.8: 0.27 0.04 0.00 0.00 0.04 0.06
-7.6: 0.12 0.02 0.00 0.00 0.02 0.02
-7.4: 0.15 0.03 0.00 0.00 0.02 0.01
-7.2: 0.10 0.02 0.00 0.00 0.02 0.00
-7.0: 0.15 0.03 0.00 0.00 0.03 0.00
-6.8: 0.13 0.03 0.00 0.00 0.02 0.00
-6.6: 0.13 0.03 0.00 0.00 0.02 0.00
-6.4: 0.05 0.01 0.00 0.00 0.01 0.00
-6.2: 0.03 0.00 0.00 0.00 0.01 0.00
-6.0: 0.14 0.00 0.02 0.00 0.05 0.00
-5.8: 0.10 0.00 0.01 0.00 0.03 0.00
-5.6: 0.22 0.00 0.03 0.00 0.07 0.00
-5.4: 0.38 0.00 0.04 0.00 0.12 0.00
-5.2: 0.35 0.00 0.03 0.00 0.11 0.00
-5.0: 0.63 0.00 0.06 0.00 0.21 0.00
-4.8: 0.56 0.00 0.05 0.00 0.19 0.00
-4.6: 0.55 0.00 0.05 0.01 0.19 0.00
-4.4: 0.68 0.00 0.05 0.01 0.24 0.00
-4.2: 0.63 0.00 0.05 0.01 0.22 0.00
-4.0: 0.66 0.00 0.05 0.01 0.24 0.00
-3.8: 0.74 0.00 0.04 0.02 0.28 0.00
-3.6: 0.80 0.00 0.05 0.02 0.31 0.00
-3.4: 0.83 0.00 0.05 0.02 0.33 0.00
-3.2: 0.83 0.00 0.05 0.03 0.33 0.00
-3.0: 0.76 0.00 0.03 0.05 0.31 0.00
-2.8: 0.65 0.00 0.02 0.05 0.27 0.00
-2.6: 0.80 0.00 0.02 0.05 0.34 0.00
-2.4: 0.71 0.00 0.01 0.04 0.30 0.01
-2.2: 0.67 0.00 0.01 0.03 0.30 0.00
-2.0: 0.71 0.00 0.01 0.03 0.32 0.01
-1.8: 0.73 0.00 0.01 0.02 0.34 0.01
-1.6: 0.77 0.00 0.01 0.02 0.37 0.01
-1.4: 0.80 0.00 0.00 0.03 0.39 0.01
-1.2: 0.68 0.00 0.00 0.03 0.33 0.01
-1.0: 0.62 0.00 0.00 0.02 0.31 0.01
-0.8: 0.48 0.00 0.00 0.02 0.25 0.01
-0.6: 0.38 0.00 0.00 0.01 0.20 0.00
-0.4: 0.12 0.00 0.00 0.00 0.07 0.00
-0.2: 0.07 0.00 0.00 0.00 0.04 0.00
0.0: 0.05 0.00 0.00 0.00 0.03 0.00
0.2: 0.01 0.00 0.00 0.00 0.00 0.00
0.4: 0.08 0.00 0.00 0.05 0.01 0.00
0.6: 0.24 0.00 0.00 0.15 0.02 0.00
0.8: 0.26 0.00 0.00 0.15 0.03 0.00
1.0: 0.22 0.01 0.00 0.11 0.02 0.00
1.2: 0.45 0.01 0.01 0.21 0.05 0.00
1.4: 0.58 0.02 0.01 0.26 0.06 0.00
1.6: 0.65 0.02 0.01 0.32 0.07 0.00
1.8: 0.35 0.02 0.01 0.10 0.04 0.00
2.0: 0.36 0.02 0.01 0.05 0.05 0.00
2.2: 0.47 0.03 0.01 0.10 0.07 0.00
2.4: 0.48 0.03 0.02 0.09 0.08 0.00
2.6: 0.59 0.04 0.02 0.09 0.11 0.00
2.8: 0.64 0.04 0.02 0.12 0.13 0.00
3.0: 0.79 0.05 0.03 0.12 0.16 0.00
3.2: 0.76 0.04 0.03 0.11 0.15 0.00
3.4: 0.71 0.03 0.04 0.09 0.14 0.00
3.6: 0.51 0.01 0.04 0.02 0.10 0.00
3.8: 0.52 0.01 0.05 0.01 0.09 0.00
4.0: 0.61 0.01 0.06 0.01 0.10 0.00
4.2: 0.77 0.01 0.09 0.01 0.13 0.00
4.4: 0.68 0.01 0.08 0.01 0.12 0.00

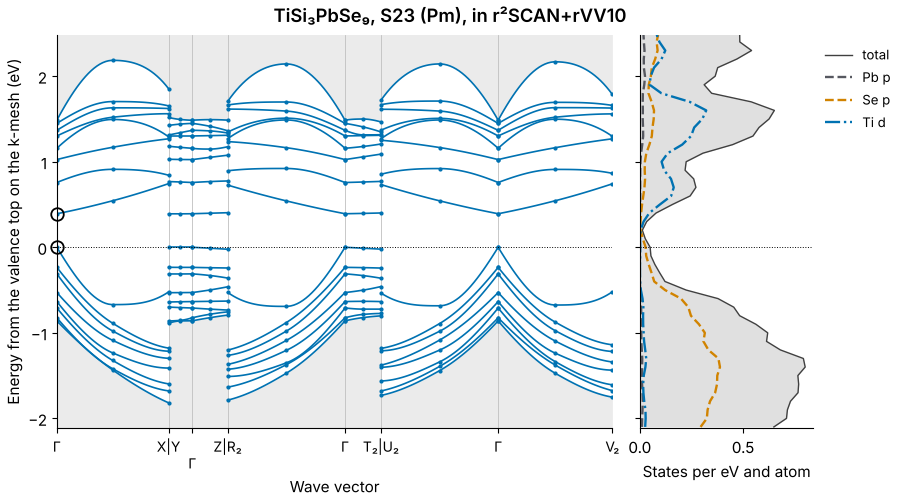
Bands and density of states of S23, in its cell of 28 atoms. The gap is 0.39 eV and direct. The valence top lies at Γ with most weight on Se p, and the conduction bottom at Γ with most on Ti d. Dots are calculated levels and lines join them in order of energy; only 16 bands round the valence top were kept, and any others lie in the grey areas. Rings mark the band edges.

S26, an ordered state, has 42 atoms in the cell that was calculated.
Relaxed:
Cm; a 18.123, b 10.847, c 12.409, α 90.0, β 111.0, γ 90.0
Ti 2a 0.187 0.000 0.796
Ti 4b 0.688 0.832 0.797
Si 2a 0.123 0.000 0.309
Si 4b 0.793 0.834 0.346
Si 2a 0.863 0.000 0.932
Si 4b 0.623 0.833 0.308
Si 4b 0.367 0.835 0.934
Si 2a 0.292 0.000 0.347
Pb 4b 0.490 0.672 0.770
Pb 2a 0.508 0.000 0.699
Se 2a 0.230 0.000 0.477
Se 2a 0.990 0.000 0.951
Se 2a 0.878 0.000 0.368
Se 4b 0.540 0.667 0.290
Se 2a 0.081 0.000 0.627
Se 4b 0.648 0.668 0.908
Se 2a 0.186 0.000 0.180
Se 4b 0.279 0.167 0.748
Se 4b 0.828 0.834 0.022
Se 4b 0.730 0.833 0.476
Se 4b 0.491 0.840 0.950
Se 4b 0.377 0.834 0.368
Se 2a 0.540 0.000 0.289
Se 4b 0.586 0.820 0.616
Se 2a 0.643 0.000 0.898
Se 4b 0.687 0.833 0.178
Se 2a 0.778 0.000 0.746
Se 2a 0.330 0.000 0.025
Ti has 5 Se at 2.27–2.68 Å; Si has 4 Se at 2.18–2.36 Å; Pb has 3 Se at 2.77–2.92 Å.
By those neighbours, the Ti polyhedra share edges with one another and form chains; the Si polyhedra share corners and edges with one another and form chains; the Pb polyhedra share corners with one another and form isolated groups. All the bonds between cations and anions together form chains and sheets.
Volume 27.12 Å³/atom. Energy +18.3 meV/atom above DFT's lowest, where the learned potential had +8.1 above its own lowest of these.
On the final k-mesh, 3×3×2, the largest force is 0.030 eV/Å.
The gap is 0.63 eV, and direct to within 0.005 eV.
The valence top lies at k = (0.000, 0.000, 0.000) in the calculated cell's axes, and is 99% Se p. Its inverse masses along x, y and z are 0.07, 3.21 and 0.00 per electron mass.
The conduction bottom lies at k = (0.333, 0.333, 0.500) in the calculated cell's axes, and is 83% Ti d and 9% Se p. Its inverse masses along x, y and z are 0.35, 2.45 and 0.06 per electron mass.
The relaxation and the bands in r²SCAN+rVV10 took 4007 s on 16 CPU cores (AMD EPYC).
In our DFT code, on that code's own k-mesh, r²SCAN without rVV10 gives a gap of 0.64 eV and the hybrid with 12.9% exact exchange 1.45 eV. That share is 1/ε∞, with ε∞ = 7.72 from r²SCAN's linear response for F2-1, since this one's own ε∞ wasn't calculated. Adding the shift gives 1.44 eV.

S35, an ordered state, has 56 atoms in the cell that was calculated.
Its relaxation, from the learned potential's structure, with the volume in Å³/atom, the pressure in GPa, the largest force in eV/Å and the energy in meV/atom above the last step's:
26.037 +1.04 0.210 +6.09
26.558 +0.59 0.208 +4.65
26.775 +0.09 0.045 +3.14
26.869 +0.01 0.030 +3.02
26.869 -0.03 0.105 +0.39
26.334 +0.36 0.109 +0.70
26.713 +0.03 0.029 0.00
Relaxed:
P-1; a 6.174, b 14.510, c 17.004, α 95.0, β 93.8, γ 98.5
Ti 2i 0.714 0.793 0.950
Ti 2i 0.268 0.709 0.038
Si 2i 0.485 0.649 0.442
Si 2i 0.580 0.822 0.537
Si 2i 0.928 0.579 0.330
Si 2i 0.117 0.905 0.647
Si 2i 0.148 0.809 0.834
Si 2i 0.848 0.691 0.156
Pb 2i 0.337 0.493 0.191
Pb 2i 0.737 0.014 0.801
Se 2i 0.473 0.868 0.032
Se 2i 0.520 0.634 0.961
Se 2i 0.481 0.688 0.172
Se 2i 0.436 0.678 0.574
Se 2i 0.984 0.817 0.093
Se 2i 0.261 0.528 0.366
Se 2i 0.469 0.795 0.404
Se 2i 0.815 0.597 0.455
Se 2i 0.514 0.814 0.819
Se 2i 0.996 0.723 0.284
Se 2i 0.008 0.689 0.901
Se 2i 0.993 0.774 0.706
Se 2i 0.884 0.958 0.284
Se 2i 0.973 0.578 0.079
Se 2i 0.022 0.927 0.909
Se 2i 0.481 0.941 0.616
Se 2i 0.944 0.868 0.523
Se 2i 0.770 0.459 0.247
Ti has 6 Se at 2.40–2.82 Å; Si has 4 Se at 2.21–2.34 Å; Pb has 4 or 6 Se at 2.83–3.34 Å.
By those neighbours, the Ti polyhedra share edges with one another and form chains; the Si polyhedra share corners and edges with one another and form chains; no two Pb share an anion. All the bonds between cations and anions together form a three-dimensional network.

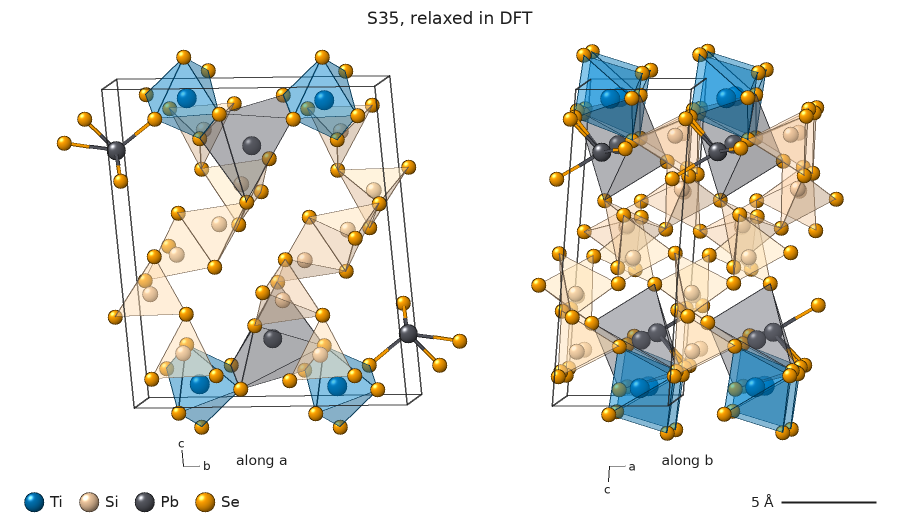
S35, relaxed in DFT, seen along a (left) and along b (right), with its conventional cell outlined. Polyhedra are drawn round Ti, Si and Pb where four to nine neighbours enclose it.

Volume 26.71 Å³/atom. Energy +7.8 meV/atom above DFT's lowest, where the learned potential had +8.8 above its own lowest of these.
On the final k-mesh, 4×2×2, the largest force is 0.028 eV/Å.
The gap is 0.83 eV, and the smallest direct one 0.86 eV.
The valence top lies at k = (0.000, 0.000, 0.500) in the calculated cell's axes, and is 82% Se p and 12% Ti d. Its inverse masses along x, y and z are 3.21, 0.57 and -0.01 per electron mass.
The conduction bottom lies at k = (0.250, 0.000, 0.500) in the calculated cell's axes, and is 83% Ti d and 8% Se p. Its inverse masses along x, y and z are 0.39, 0.37 and 0.04 per electron mass.
The relaxation and the bands in r²SCAN+rVV10 took 19646 s on 16 CPU cores (AMD EPYC).
In our DFT code, on that code's own k-mesh, r²SCAN without rVV10 gives a gap of 0.85 eV and the hybrid with 12.9% exact exchange 1.53 eV. That share is 1/ε∞, with ε∞ = 7.72 from r²SCAN's linear response for F2-1, since this one's own ε∞ wasn't calculated. Adding the shift gives 1.52 eV.
The density of states per eV and atom, smeared by 0.1 eV, against the energy in eV from the valence top. An orbital's share counts only what lies in the atoms' spheres. Energies with no states are left out. Columns: total, Si s, Si p, Ti d, Se p, Pb s, Pb p.
-8.0: 0.42 0.05 0.00 0.00 0.05 0.13 0.00
-7.8: 0.25 0.05 0.00 0.00 0.04 0.03 0.00
-7.6: 0.18 0.04 0.00 0.00 0.03 0.01 0.00
-7.4: 0.23 0.05 0.00 0.00 0.04 0.01 0.00
-7.2: 0.22 0.05 0.00 0.00 0.04 0.01 0.00
-7.0: 0.23 0.05 0.00 0.00 0.04 0.01 0.00
-6.8: 0.12 0.02 0.00 0.00 0.02 0.01 0.00
-6.6: 0.14 0.03 0.00 0.00 0.03 0.01 0.00
-6.4: 0.24 0.04 0.00 0.00 0.05 0.01 0.00
-6.2: 0.16 0.03 0.00 0.00 0.03 0.01 0.00
-6.0: 0.06 0.01 0.00 0.00 0.01 0.00 0.00
-5.4: 0.01 0.00 0.00 0.00 0.00 0.00 0.00
-5.2: 0.16 0.00 0.02 0.00 0.05 0.00 0.00
-5.0: 0.36 0.00 0.04 0.00 0.12 0.00 0.00
-4.8: 0.58 0.00 0.06 0.00 0.19 0.00 0.00
-4.6: 0.63 0.00 0.06 0.01 0.21 0.00 0.00
-4.4: 0.57 0.00 0.05 0.01 0.19 0.00 0.00
-4.2: 0.56 0.00 0.05 0.01 0.19 0.00 0.00
-4.0: 0.68 0.00 0.06 0.01 0.24 0.00 0.00
-3.8: 0.56 0.00 0.04 0.01 0.20 0.00 0.00
-3.6: 0.52 0.00 0.03 0.01 0.19 0.00 0.00
-3.4: 0.57 0.00 0.04 0.01 0.21 0.00 0.01
-3.2: 0.66 0.00 0.04 0.02 0.25 0.00 0.01
-3.0: 0.72 0.00 0.04 0.02 0.28 0.00 0.01
-2.8: 0.77 0.00 0.04 0.03 0.31 0.00 0.01
-2.6: 0.79 0.00 0.04 0.04 0.32 0.00 0.01
-2.4: 0.79 0.00 0.03 0.05 0.32 0.00 0.01
-2.2: 0.81 0.00 0.03 0.05 0.34 0.00 0.01
-2.0: 0.76 0.00 0.02 0.04 0.32 0.00 0.01
-1.8: 0.74 0.00 0.02 0.03 0.32 0.00 0.01
-1.6: 0.85 0.00 0.02 0.03 0.38 0.01 0.01
-1.4: 0.82 0.00 0.01 0.03 0.38 0.01 0.01
-1.2: 0.80 0.00 0.01 0.03 0.37 0.01 0.01
-1.0: 0.77 0.00 0.01 0.03 0.37 0.01 0.01
-0.8: 0.76 0.00 0.01 0.02 0.37 0.01 0.01
-0.6: 0.87 0.00 0.01 0.02 0.44 0.01 0.01
-0.4: 0.73 0.00 0.00 0.02 0.37 0.01 0.00
-0.2: 0.25 0.00 0.00 0.01 0.13 0.00 0.00
0.0: 0.06 0.00 0.00 0.00 0.03 0.00 0.00
0.6: 0.01 0.00 0.00 0.00 0.00 0.00 0.00
0.8: 0.20 0.00 0.00 0.12 0.01 0.00 0.00
1.0: 0.27 0.00 0.00 0.16 0.02 0.00 0.00
1.2: 0.41 0.00 0.00 0.26 0.02 0.00 0.01
1.4: 0.33 0.00 0.00 0.20 0.02 0.00 0.00
1.6: 0.25 0.00 0.00 0.13 0.03 0.00 0.00
1.8: 0.29 0.00 0.00 0.16 0.04 0.00 0.01
2.0: 0.21 0.00 0.00 0.13 0.02 0.00 0.00
2.2: 0.36 0.01 0.00 0.16 0.04 0.00 0.02
2.4: 0.49 0.02 0.01 0.13 0.06 0.00 0.05
2.6: 0.47 0.02 0.01 0.12 0.07 0.00 0.04
2.8: 0.62 0.03 0.02 0.13 0.10 0.00 0.04
3.0: 0.63 0.03 0.02 0.12 0.11 0.00 0.04
3.2: 0.65 0.04 0.03 0.09 0.12 0.00 0.04
3.4: 0.74 0.05 0.03 0.08 0.15 0.00 0.04
3.6: 0.68 0.05 0.03 0.06 0.14 0.00 0.04
3.8: 0.65 0.03 0.04 0.05 0.13 0.00 0.05
4.0: 0.67 0.03 0.05 0.03 0.13 0.00 0.05
4.2: 0.64 0.02 0.05 0.03 0.13 0.00 0.05
4.4: 0.62 0.02 0.06 0.02 0.12 0.00 0.04
4.6: 0.47 0.01 0.05 0.02 0.09 0.00 0.03
4.8: 0.45 0.01 0.05 0.01 0.08 0.00 0.02
5.0: 0.47 0.01 0.06 0.01 0.08 0.00 0.01

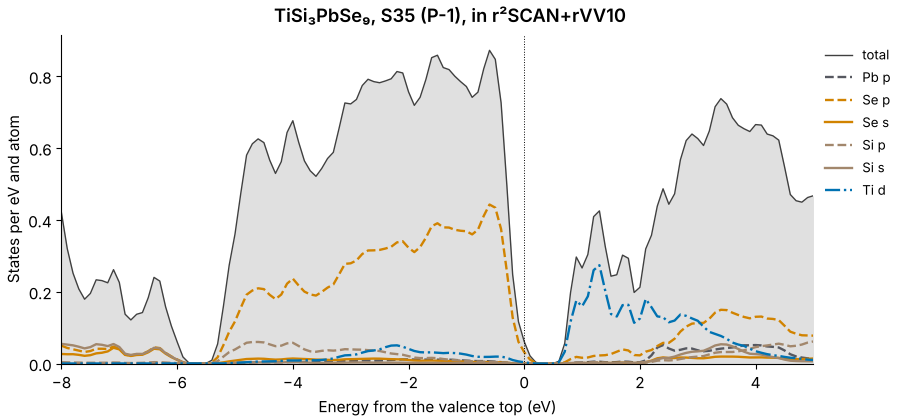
Density of states of S35, smeared by 0.1 eV. The gap on the k-mesh is 0.83 eV. The valence top has most weight on Se p, and the conduction bottom on Ti d. No bands along a path were calculated for this cell of 56 atoms.

S404, an ordered state, has 28 atoms in the cell that was calculated.
Relaxed:
P1; a 3.613, b 12.522, c 17.115, α 105.2, β 92.3, γ 92.2
Ti 0.634 0.991 0.826
Ti 0.592 0.980 0.408
Si 0.941 0.505 0.922
Si 0.398 0.477 0.515
Si 0.166 0.482 0.122
Si 0.650 0.501 0.721
Si 0.130 0.997 0.017
Si 0.090 0.979 0.227
Pb 0.782 0.482 0.319
Pb 0.111 0.973 0.613
Se 0.039 0.377 0.993
Se 0.690 0.604 0.157
Se 0.915 0.599 0.527
Se 0.071 0.859 0.305
Se 0.613 0.099 0.269
Se 0.090 0.876 0.097
Se 0.465 0.626 0.948
Se 0.297 0.353 0.394
Se 0.221 0.354 0.192
Se 0.576 0.847 0.484
Se 0.147 0.119 0.814
Se 0.650 0.118 0.036
Se 0.772 0.383 0.800
Se 0.167 0.621 0.738
Se 0.508 0.370 0.602
Se 0.124 0.107 0.472
Se 0.116 0.881 0.892
Se 0.606 0.858 0.700
Ti has 5 Se at 2.34–2.74 Å; Si has 4 Se at 2.24–2.34 Å; Pb has 5 or 6 Se at 2.90–3.47 Å (uncounted ones from 3.51).
By those neighbours, the Ti polyhedra share edges with one another and form chains; the Si polyhedra share corners with one another and form chains; the Pb polyhedra share edges with one another and form chains. All the bonds between cations and anions together form sheets.
Volume 26.63 Å³/atom. Energy +24.9 meV/atom above DFT's lowest, where the learned potential had +22.2 above its own lowest of these.
On the final k-mesh, 7×2×2, the largest force is 0.060 eV/Å.
The gap is 0.87 eV, and direct to within 0.005 eV.
The valence top lies at Y, and is 96% Se p. Its inverse masses along x, y and z are 3.12, 0.00 and 0.03 per electron mass.
The conduction bottom lies at Γ, and is 82% Ti d, 9% Se p and 3% Se d. Its inverse masses along x, y and z are 1.94, 0.13 and 0.15 per electron mass.
The relaxation and the bands in r²SCAN+rVV10 took 2565 s on 16 CPU cores (Intel(R) Xeon(R) Processor @ 2.80GHz).
In our DFT code, on that code's own k-mesh, r²SCAN without rVV10 gives a gap of 0.88 eV and the hybrid with 12.9% exact exchange 1.64 eV. That share is 1/ε∞, with ε∞ = 7.72 from r²SCAN's linear response for F2-1, since this one's own ε∞ wasn't calculated. Adding the shift gives 1.64 eV.

S56, an ordered state, has 28 atoms in the cell that was calculated.
Its relaxation, from the learned potential's structure, with the volume in Å³/atom, the pressure in GPa, the largest force in eV/Å and the energy in meV/atom above the last step's:
27.415 +0.96 0.184 +6.09
27.966 +0.63 0.194 +4.95
28.277 +0.02 0.040 +3.69
28.295 +0.01 0.014 +3.62
28.295 -0.03 0.085 +0.27
27.732 +0.26 0.085 +0.65
28.204 +0.05 0.030 0.00
Relaxed:
P1; a 6.335, b 10.485, c 13.079, α 68.0, β 78.9, γ 87.7
Ti 0.248 0.590 0.872
Ti 0.749 0.451 0.879
Si 0.272 0.984 0.791
Si 0.646 0.692 0.316
Si 0.879 0.427 0.347
Si 0.122 0.174 0.348
Si 0.390 0.940 0.316
Si 0.772 0.187 0.775
Pb 0.674 0.789 0.920
Pb 0.202 0.221 0.915
Se 0.227 0.371 0.365
Se 0.969 0.035 0.710
Se 0.673 0.158 0.959
Se 0.840 0.612 0.187
Se 0.694 0.512 0.474
Se 0.297 0.743 0.295
Se 0.196 0.903 0.977
Se 0.452 0.823 0.735
Se 0.476 0.191 0.692
Se 0.751 0.902 0.310
Se 0.449 0.488 0.758
Se 0.465 0.521 0.019
Se 0.303 0.144 0.189
Se 0.206 0.969 0.475
Se 0.763 0.217 0.357
Se 0.976 0.406 0.020
Se 0.966 0.386 0.712
Se 0.939 0.672 0.766
Ti has 5 or 6 Se at 2.31–2.88 Å; Si has 4 Se at 2.21–2.35 Å; Pb has 5 or 7 Se at 2.87–3.34 Å.
By those neighbours, the Ti polyhedra share edges with one another and form chains; the Si polyhedra share corners and edges with one another and form chains; the Pb polyhedra share corners with one another and form chains. All the bonds between cations and anions together form chains and sheets.

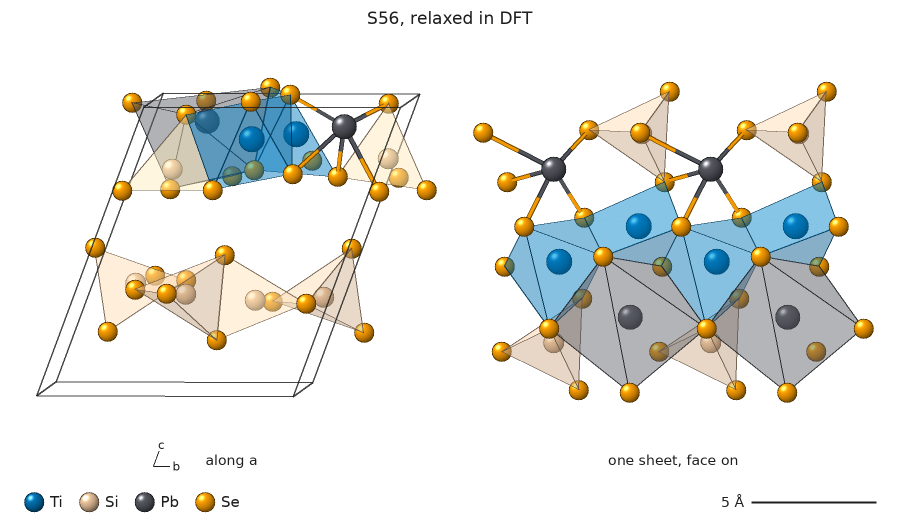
S56, relaxed in DFT, seen along a (left) and as one sheet, face on (right), with its conventional cell outlined. Polyhedra are drawn round Ti, Si and Pb where four to nine neighbours enclose it.

Volume 28.20 Å³/atom. Energy +13.2 meV/atom above DFT's lowest, where the learned potential had +9.9 above its own lowest of these.
On the final k-mesh, 4×3×2, the largest force is 0.029 eV/Å.
The gap is 1.36 eV, and the smallest direct one 1.56 eV.
The valence top lies at U_2, and is 72% Se p and 20% Ti d. Its inverse masses along x, y and z are 2.35, 0.46 and 0.02 per electron mass.
The conduction bottom lies at R_2, and is 88% Ti d and 7% Se p. Its inverse masses along x, y and z are 0.64, 0.15 and 0.14 per electron mass.
The relaxation and the bands in r²SCAN+rVV10 took 5417 s on 16 CPU cores (AMD EPYC).
In our DFT code, on that code's own k-mesh, r²SCAN without rVV10 gives a gap of 1.40 eV and the hybrid with 12.9% exact exchange 2.16 eV. That share is 1/ε∞, with ε∞ = 7.72 from r²SCAN's linear response for F2-1, since this one's own ε∞ wasn't calculated. Adding the shift gives 2.11 eV.
The bands nearest the valence top, in eV from it:
Γ: -0.79 -0.70 -0.66 -0.60 -0.55 -0.32 -0.32 -0.02 1.58 1.62 1.72 1.98 2.15 2.22 2.57 2.72
X: -0.85 -0.81 -0.76 -0.65 -0.56 -0.36 -0.23 0.01 1.61 1.67 1.78 2.07 2.18 2.25 2.57 2.70
Y: -0.80 -0.62 -0.61 -0.55 -0.51 -0.47 -0.36 -0.23 1.40 1.51 1.68 1.89 2.20 2.32 2.37 2.43
Z: -0.78 -0.73 -0.67 -0.64 -0.56 -0.31 -0.29 -0.03 1.57 1.65 1.72 1.98 2.19 2.27 2.50 2.57
R_2: -0.86 -0.85 -0.76 -0.57 -0.54 -0.43 -0.32 -0.19 1.37 1.54 1.83 1.99 2.25 2.31 2.34 2.41
T_2: -0.83 -0.70 -0.57 -0.54 -0.49 -0.46 -0.34 -0.24 1.40 1.53 1.69 1.89 2.20 2.30 2.36 2.39
U_2: -0.87 -0.86 -0.76 -0.68 -0.53 -0.36 -0.24 0.01 1.64 1.67 1.78 2.05 2.16 2.31 2.61 2.66
V_2: -0.94 -0.83 -0.80 -0.60 -0.56 -0.48 -0.32 -0.19 1.39 1.52 1.83 2.00 2.15 2.31 2.36 2.48
0.5 of the way from Γ to X: -0.84 -0.79 -0.67 -0.64 -0.56 -0.32 -0.26 -0.01 1.61 1.66 1.71 2.03 2.15 2.23 2.64 2.69
0.5 of the way from Y to Γ: -0.81 -0.74 -0.63 -0.58 -0.53 -0.47 -0.32 -0.16 1.46 1.58 1.73 1.90 2.20 2.27 2.33 2.58
0.5 of the way from Γ to Z: -0.78 -0.72 -0.68 -0.60 -0.56 -0.33 -0.30 -0.03 1.57 1.64 1.72 1.98 2.17 2.24 2.57 2.60
0.5 of the way from R_2 to Γ: -0.88 -0.79 -0.64 -0.57 -0.50 -0.44 -0.36 -0.26 1.46 1.61 1.77 1.97 2.18 2.27 2.43 2.63
0.5 of the way from Γ to T_2: -0.80 -0.75 -0.66 -0.59 -0.53 -0.45 -0.29 -0.18 1.46 1.59 1.73 1.90 2.21 2.28 2.33 2.59
0.5 of the way from U_2 to Γ: -0.83 -0.79 -0.70 -0.61 -0.55 -0.34 -0.25 -0.01 1.62 1.66 1.71 2.03 2.15 2.25 2.62 2.71
0.5 of the way from Γ to V_2: -0.86 -0.79 -0.67 -0.60 -0.59 -0.43 -0.38 -0.15 1.49 1.58 1.80 1.97 2.21 2.29 2.41 2.53
The density of states per eV and atom, smeared by 0.1 eV, against the energy in eV from the valence top. An orbital's share counts only what lies in the atoms' spheres. Energies with no states are left out. Columns: total, Si s, Si p, Ti d, Se s, Se p, Pb s, Pb p.
-8.0: 0.25 0.06 0.00 0.00 0.01 0.03 0.05 0.00
-7.8: 0.38 0.04 0.00 0.00 0.03 0.04 0.13 0.00
-7.6: 0.42 0.05 0.00 0.00 0.04 0.04 0.14 0.00
-7.4: 0.22 0.03 0.00 0.00 0.02 0.03 0.05 0.00
-7.2: 0.16 0.04 0.00 0.00 0.02 0.03 0.00 0.00
-7.0: 0.21 0.05 0.00 0.00 0.03 0.04 0.00 0.00
-6.8: 0.20 0.04 0.00 0.00 0.04 0.04 0.00 0.00
-6.6: 0.33 0.07 0.00 0.00 0.07 0.06 0.00 0.00
-6.4: 0.30 0.06 0.00 0.00 0.06 0.06 0.00 0.00
-6.2: 0.13 0.03 0.00 0.00 0.03 0.02 0.00 0.00
-6.0: 0.02 0.00 0.00 0.00 0.00 0.00 0.00 0.00
-5.4: 0.02 0.00 0.00 0.00 0.00 0.00 0.00 0.00
-5.2: 0.12 0.00 0.01 0.00 0.01 0.04 0.00 0.00
-5.0: 0.28 0.00 0.03 0.00 0.01 0.09 0.00 0.00
-4.8: 0.45 0.00 0.06 0.00 0.01 0.14 0.00 0.00
-4.6: 0.54 0.00 0.06 0.00 0.01 0.18 0.00 0.00
-4.4: 0.58 0.00 0.07 0.00 0.01 0.19 0.00 0.00
-4.2: 0.62 0.00 0.07 0.00 0.01 0.21 0.00 0.00
-4.0: 0.69 0.00 0.07 0.01 0.01 0.24 0.00 0.01
-3.8: 0.44 0.00 0.04 0.01 0.01 0.15 0.00 0.00
-3.6: 0.44 0.00 0.02 0.01 0.01 0.15 0.00 0.01
-3.4: 0.52 0.00 0.03 0.01 0.01 0.19 0.00 0.01
-3.2: 0.50 0.00 0.03 0.01 0.01 0.19 0.00 0.01
-3.0: 0.66 0.00 0.03 0.02 0.01 0.25 0.00 0.01
-2.8: 0.74 0.00 0.04 0.03 0.01 0.28 0.00 0.01
-2.6: 0.73 0.00 0.04 0.03 0.01 0.29 0.00 0.01
-2.4: 0.94 0.00 0.05 0.04 0.01 0.38 0.01 0.01
-2.2: 0.89 0.00 0.04 0.04 0.01 0.37 0.01 0.01
-2.0: 0.79 0.00 0.02 0.05 0.01 0.33 0.01 0.01
-1.8: 0.74 0.00 0.01 0.04 0.01 0.31 0.01 0.01
-1.6: 0.90 0.00 0.01 0.04 0.01 0.40 0.01 0.01
-1.4: 0.89 0.00 0.01 0.04 0.01 0.40 0.01 0.01
-1.2: 0.93 0.00 0.01 0.03 0.01 0.45 0.00 0.01
-1.0: 0.87 0.00 0.01 0.03 0.01 0.42 0.00 0.01
-0.8: 0.84 0.00 0.01 0.03 0.01 0.42 0.01 0.01
-0.6: 0.85 0.00 0.00 0.03 0.00 0.43 0.01 0.00
-0.4: 0.66 0.00 0.00 0.02 0.00 0.34 0.01 0.00
-0.2: 0.39 0.00 0.00 0.02 0.00 0.19 0.01 0.00
0.0: 0.11 0.00 0.00 0.01 0.00 0.05 0.00 0.00
0.2: 0.01 0.00 0.00 0.00 0.00 0.00 0.00 0.00
1.2: 0.02 0.00 0.00 0.01 0.00 0.00 0.00 0.00
1.4: 0.24 0.00 0.00 0.15 0.00 0.02 0.00 0.00
1.6: 0.48 0.00 0.00 0.28 0.00 0.04 0.00 0.01
1.8: 0.38 0.00 0.00 0.22 0.00 0.03 0.00 0.01
2.0: 0.33 0.01 0.00 0.19 0.00 0.03 0.00 0.01
2.2: 0.55 0.02 0.00 0.27 0.00 0.06 0.00 0.01
2.4: 0.53 0.04 0.01 0.18 0.01 0.08 0.00 0.01
2.6: 0.58 0.04 0.02 0.11 0.01 0.10 0.00 0.03
2.8: 0.47 0.04 0.01 0.08 0.01 0.09 0.00 0.02
3.0: 0.48 0.03 0.02 0.09 0.01 0.09 0.00 0.02
3.2: 0.52 0.03 0.02 0.09 0.02 0.10 0.00 0.03
3.4: 0.62 0.03 0.02 0.12 0.02 0.11 0.00 0.04
3.6: 0.72 0.03 0.04 0.12 0.02 0.13 0.00 0.04
3.8: 0.86 0.03 0.06 0.10 0.03 0.15 0.00 0.06
4.0: 0.71 0.02 0.06 0.06 0.02 0.12 0.00 0.05
4.2: 0.69 0.02 0.06 0.04 0.02 0.12 0.00 0.05
4.4: 0.64 0.01 0.05 0.03 0.02 0.11 0.00 0.06
4.6: 0.50 0.01 0.04 0.01 0.01 0.09 0.00 0.05
4.8: 0.41 0.01 0.04 0.01 0.01 0.07 0.00 0.04
5.0: 0.46 0.00 0.05 0.01 0.01 0.07 0.00 0.03
5.2: 0.55 0.01 0.06 0.01 0.01 0.09 0.00 0.03

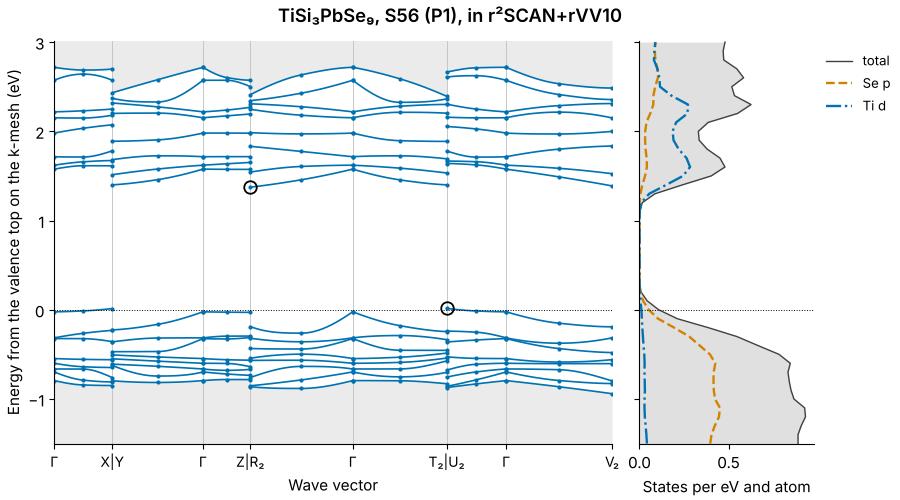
Bands and density of states of S56, in its cell of 28 atoms. The gap is 1.36 eV and indirect. The valence top lies at U₂ with most weight on Se p, and the conduction bottom at R₂ with most on Ti d. Dots are calculated levels and lines join them in order of energy; only 16 bands round the valence top were kept, and any others lie in the grey areas. Rings mark the band edges.

S59, an ordered state, has 28 atoms in the cell that was calculated.
Its relaxation, from the learned potential's structure, with the volume in Å³/atom, the pressure in GPa, the largest force in eV/Å and the energy in meV/atom above the last step's:
27.568 +0.96 0.187 +6.56
28.122 +0.64 0.191 +5.67
28.358 0.00 0.087 +4.31
28.365 -0.01 0.040 +4.09
28.349 +0.03 0.007 +4.05
28.349 -0.02 0.091 +0.36
27.785 +0.29 0.093 +0.71
28.287 +0.01 0.017 0.00
Relaxed:
P1; a 6.364, b 10.510, c 13.071, α 112.6, β 98.9, γ 92.5
Ti 0.504 0.514 0.120
Ti 0.998 0.375 0.112
Si 0.535 0.910 0.200
Si 0.297 0.080 0.645
Si 0.052 0.846 0.674
Si 0.793 0.601 0.677
Si 0.539 0.336 0.648
Si 0.046 0.115 0.217
Pb 0.044 0.712 0.073
Pb 0.516 0.148 0.081
Se 0.698 0.812 0.683
Se 0.893 0.966 0.282
Se 0.014 0.082 0.033
Se 0.234 0.053 0.804
Se 0.120 0.873 0.516
Se 0.649 0.126 0.636
Se 0.473 0.826 0.013
Se 0.403 0.752 0.257
Se 0.398 0.117 0.300
Se 0.179 0.277 0.629
Se 0.386 0.417 0.236
Se 0.181 0.442 0.973
Se 0.688 0.528 0.808
Se 0.631 0.414 0.519
Se 0.156 0.649 0.694
Se 0.667 0.325 0.972
Se 0.912 0.319 0.283
Se 0.888 0.599 0.225
Ti has 5 or 6 Se at 2.31–2.86 Å; Si has 4 Se at 2.21–2.35 Å; Pb has 5 or 8 Se at 2.87–3.52 Å (uncounted ones from 3.59).
By those neighbours, the Ti polyhedra share edges with one another and form chains; the Si polyhedra share corners and edges with one another and form chains; the Pb polyhedra share corners with one another and form chains. All the bonds between cations and anions together form sheets.

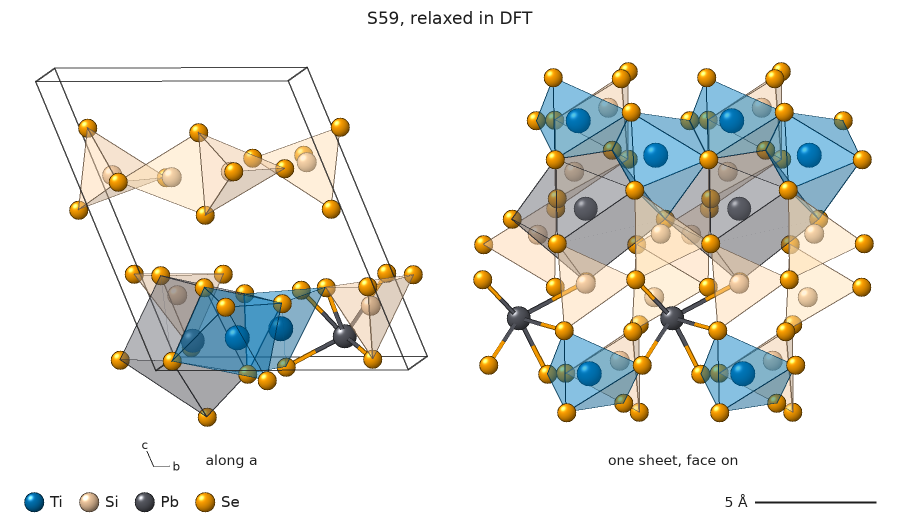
S59, relaxed in DFT, seen along a (left) and as one sheet, face on (right), with its conventional cell outlined. Polyhedra are drawn round Ti, Si and Pb where four to nine neighbours enclose it.

Volume 28.29 Å³/atom. Energy +12.9 meV/atom above DFT's lowest, where the learned potential had +10.2 above its own lowest of these.
On the final k-mesh, 4×3×2, the largest force is 0.018 eV/Å.
The gap is 1.39 eV, and the smallest direct one 1.56 eV.
The valence top lies at U_2, and is 74% Se p and 18% Ti d. Its inverse masses along x, y and z are 2.17, 0.40 and 0.06 per electron mass.
The conduction bottom lies at V_2, and is 88% Ti d and 7% Se p. Its inverse masses along x, y and z are 0.68, 0.13 and 0.14 per electron mass.
The relaxation and the bands in r²SCAN+rVV10 took 6074 s on 16 CPU cores (AMD EPYC).
In our DFT code, on that code's own k-mesh, r²SCAN without rVV10 gives a gap of 1.44 eV and the hybrid with 12.9% exact exchange 2.20 eV. That share is 1/ε∞, with ε∞ = 7.72 from r²SCAN's linear response for F2-1, since this one's own ε∞ wasn't calculated. Adding the shift gives 2.16 eV.
The bands nearest the valence top, in eV from it:
Γ: -0.74 -0.64 -0.59 -0.55 -0.49 -0.33 -0.29 -0.02 1.60 1.65 1.75 2.02 2.17 2.26 2.61 2.74
X: -0.84 -0.77 -0.70 -0.57 -0.50 -0.36 -0.20 0.01 1.64 1.69 1.81 2.10 2.18 2.31 2.61 2.72
Y: -0.83 -0.67 -0.60 -0.50 -0.45 -0.41 -0.35 -0.22 1.42 1.57 1.74 1.94 2.23 2.32 2.40 2.46
Z: -0.72 -0.70 -0.63 -0.56 -0.49 -0.35 -0.31 -0.02 1.61 1.67 1.74 2.02 2.18 2.31 2.53 2.65
R_2: -0.83 -0.78 -0.72 -0.64 -0.54 -0.43 -0.31 -0.15 1.42 1.57 1.87 2.03 2.25 2.29 2.40 2.52
T_2: -0.77 -0.65 -0.58 -0.54 -0.48 -0.44 -0.28 -0.25 1.42 1.56 1.72 1.92 2.26 2.37 2.38 2.48
U_2: -0.81 -0.77 -0.74 -0.61 -0.46 -0.36 -0.21 0.01 1.65 1.69 1.81 2.09 2.17 2.33 2.65 2.78
V_2: -0.89 -0.81 -0.71 -0.56 -0.51 -0.45 -0.28 -0.16 1.40 1.58 1.87 2.03 2.28 2.34 2.42 2.47
0.5 of the way from Γ to X: -0.80 -0.71 -0.61 -0.57 -0.50 -0.34 -0.23 -0.02 1.64 1.68 1.74 2.07 2.17 2.27 2.65 2.73
0.5 of the way from Y to Γ: -0.80 -0.68 -0.64 -0.53 -0.49 -0.42 -0.29 -0.15 1.49 1.64 1.76 1.95 2.23 2.31 2.37 2.63
0.5 of the way from Γ to Z: -0.73 -0.67 -0.61 -0.56 -0.50 -0.33 -0.31 -0.02 1.61 1.66 1.75 2.02 2.17 2.28 2.59 2.67
0.5 of the way from R_2 to Γ: -0.81 -0.75 -0.68 -0.57 -0.53 -0.41 -0.36 -0.12 1.52 1.63 1.83 2.02 2.25 2.30 2.46 2.57
0.5 of the way from Γ to T_2: -0.76 -0.71 -0.63 -0.57 -0.50 -0.39 -0.31 -0.16 1.49 1.63 1.75 1.94 2.23 2.31 2.37 2.60
0.5 of the way from U_2 to Γ: -0.77 -0.69 -0.65 -0.58 -0.47 -0.35 -0.23 -0.02 1.65 1.68 1.75 2.06 2.16 2.28 2.67 2.75
0.5 of the way from Γ to V_2: -0.85 -0.75 -0.63 -0.56 -0.47 -0.40 -0.33 -0.24 1.49 1.64 1.80 2.01 2.22 2.30 2.50 2.67
The density of states per eV and atom, smeared by 0.1 eV, against the energy in eV from the valence top. An orbital's share counts only what lies in the atoms' spheres. Energies with no states are left out. Columns: total, Si s, Si p, Ti d, Se s, Se p, Pb s, Pb p.
-8.0: 0.25 0.06 0.00 0.00 0.01 0.03 0.04 0.00
-7.8: 0.37 0.05 0.00 0.00 0.02 0.04 0.12 0.00
-7.6: 0.45 0.05 0.00 0.00 0.04 0.05 0.15 0.00
-7.4: 0.24 0.03 0.00 0.00 0.03 0.03 0.06 0.00
-7.2: 0.15 0.04 0.00 0.00 0.02 0.03 0.01 0.00
-7.0: 0.19 0.05 0.00 0.00 0.03 0.04 0.00 0.00
-6.8: 0.19 0.04 0.00 0.00 0.04 0.03 0.00 0.00
-6.6: 0.28 0.06 0.00 0.00 0.06 0.05 0.00 0.00
-6.4: 0.33 0.06 0.00 0.00 0.07 0.06 0.00 0.00
-6.2: 0.18 0.04 0.00 0.00 0.04 0.04 0.00 0.00
-6.0: 0.04 0.01 0.00 0.00 0.01 0.01 0.00 0.00
-5.2: 0.07 0.00 0.01 0.00 0.00 0.02 0.00 0.00
-5.0: 0.23 0.00 0.03 0.00 0.01 0.07 0.00 0.00
-4.8: 0.43 0.00 0.05 0.00 0.01 0.14 0.00 0.00
-4.6: 0.52 0.00 0.06 0.00 0.01 0.17 0.00 0.00
-4.4: 0.60 0.00 0.07 0.00 0.01 0.20 0.00 0.00
-4.2: 0.62 0.00 0.07 0.00 0.01 0.21 0.00 0.00
-4.0: 0.70 0.00 0.07 0.01 0.01 0.24 0.00 0.01
-3.8: 0.50 0.00 0.04 0.01 0.01 0.17 0.00 0.00
-3.6: 0.42 0.00 0.02 0.01 0.01 0.15 0.00 0.01
-3.4: 0.51 0.00 0.03 0.01 0.01 0.18 0.00 0.01
-3.2: 0.50 0.00 0.03 0.01 0.01 0.18 0.00 0.01
-3.0: 0.58 0.00 0.03 0.02 0.01 0.22 0.00 0.01
-2.8: 0.75 0.00 0.04 0.03 0.01 0.29 0.00 0.01
-2.6: 0.68 0.00 0.03 0.03 0.01 0.27 0.00 0.01
-2.4: 0.93 0.00 0.05 0.04 0.01 0.38 0.01 0.01
-2.2: 0.96 0.00 0.04 0.04 0.01 0.40 0.01 0.01
-2.0: 0.78 0.00 0.03 0.04 0.01 0.32 0.01 0.01
-1.8: 0.78 0.00 0.02 0.04 0.01 0.33 0.01 0.01
-1.6: 0.80 0.00 0.01 0.04 0.01 0.35 0.00 0.01
-1.4: 0.88 0.00 0.01 0.04 0.01 0.39 0.01 0.01
-1.2: 0.93 0.00 0.01 0.03 0.01 0.44 0.01 0.01
-1.0: 0.93 0.00 0.01 0.03 0.01 0.46 0.00 0.01
-0.8: 0.87 0.00 0.01 0.03 0.01 0.43 0.01 0.01
-0.6: 0.85 0.00 0.00 0.03 0.00 0.43 0.01 0.00
-0.4: 0.75 0.00 0.00 0.03 0.00 0.38 0.02 0.00
-0.2: 0.42 0.00 0.00 0.02 0.00 0.21 0.01 0.00
0.0: 0.12 0.00 0.00 0.01 0.00 0.06 0.00 0.00
0.2: 0.01 0.00 0.00 0.00 0.00 0.00 0.00 0.00
1.2: 0.01 0.00 0.00 0.01 0.00 0.00 0.00 0.00
1.4: 0.19 0.00 0.00 0.12 0.00 0.01 0.00 0.00
1.6: 0.47 0.00 0.00 0.28 0.00 0.04 0.00 0.00
1.8: 0.40 0.00 0.00 0.23 0.00 0.04 0.00 0.01
2.0: 0.33 0.00 0.00 0.19 0.00 0.03 0.00 0.01
2.2: 0.50 0.01 0.00 0.26 0.00 0.05 0.00 0.01
2.4: 0.56 0.03 0.01 0.20 0.01 0.08 0.00 0.02
2.6: 0.55 0.04 0.01 0.11 0.01 0.10 0.00 0.03
2.8: 0.49 0.04 0.01 0.08 0.01 0.09 0.00 0.02
3.0: 0.48 0.03 0.02 0.08 0.01 0.09 0.00 0.03
3.2: 0.52 0.03 0.02 0.09 0.01 0.10 0.00 0.03
3.4: 0.62 0.03 0.02 0.12 0.02 0.11 0.00 0.04
3.6: 0.68 0.03 0.03 0.13 0.02 0.13 0.00 0.04
3.8: 0.84 0.03 0.05 0.11 0.03 0.14 0.00 0.05
4.0: 0.73 0.02 0.06 0.06 0.02 0.13 0.00 0.05
4.2: 0.71 0.01 0.06 0.04 0.02 0.12 0.00 0.05
4.4: 0.65 0.01 0.06 0.03 0.02 0.12 0.00 0.06
4.6: 0.51 0.01 0.04 0.02 0.01 0.09 0.00 0.05
4.8: 0.40 0.01 0.04 0.01 0.01 0.07 0.00 0.04
5.0: 0.44 0.00 0.04 0.01 0.01 0.07 0.00 0.04
5.2: 0.57 0.01 0.06 0.01 0.01 0.09 0.00 0.03

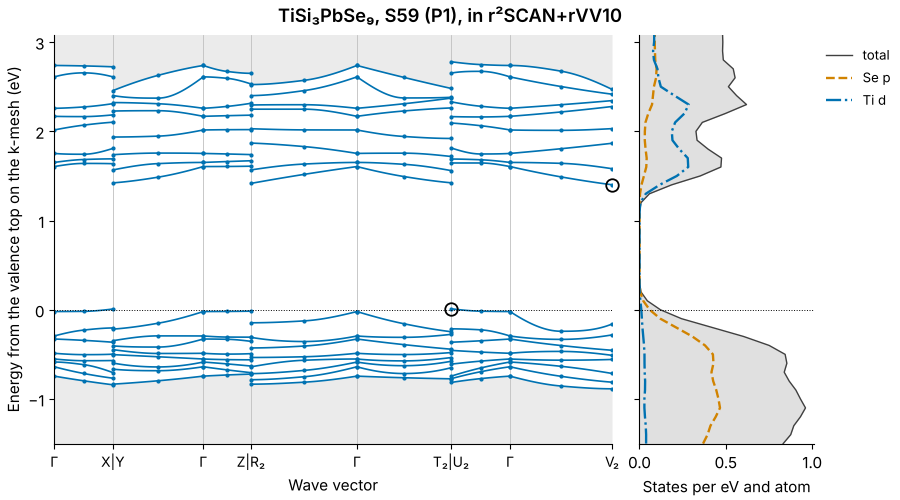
Bands and density of states of S59, in its cell of 28 atoms. The gap is 1.39 eV and indirect. The valence top lies at U₂ with most weight on Se p, and the conduction bottom at V₂ with most on Ti d. Dots are calculated levels and lines join them in order of energy; only 16 bands round the valence top were kept, and any others lie in the grey areas. Rings mark the band edges.

S89, an ordered state of polymorph S97, has 28 atoms in the cell that was calculated.
Relaxed:
P1; a 6.355, b 10.560, c 12.392, α 104.8, β 95.2, γ 92.9
Ti 0.481 0.048 0.108
Ti 0.974 0.911 0.101
Si 0.491 0.430 0.175
Si 0.363 0.704 0.629
Si 0.113 0.464 0.659
Si 0.848 0.218 0.656
Si 0.601 0.958 0.627
Si 0.003 0.629 0.193
Pb 0.022 0.246 0.053
Pb 0.489 0.689 0.057
Se 0.755 0.427 0.664
Se 0.839 0.464 0.254
Se 0.997 0.635 0.012
Se 0.269 0.649 0.788
Se 0.213 0.517 0.502
Se 0.716 0.754 0.620
Se 0.445 0.381 0.990
Se 0.355 0.263 0.236
Se 0.349 0.621 0.274
Se 0.244 0.900 0.609
Se 0.342 0.931 0.223
Se 0.182 0.997 0.960
Se 0.725 0.121 0.786
Se 0.707 0.062 0.498
Se 0.209 0.263 0.676
Se 0.669 0.894 0.959
Se 0.856 0.816 0.264
Se 0.849 0.113 0.214
Ti has 5 or 6 Se at 2.31–2.86 Å; Si has 4 Se at 2.21–2.35 Å; Pb has 5 or 8 Se at 2.86–3.42 Å.
By those neighbours, the Ti polyhedra share edges with one another and form chains; the Si polyhedra share corners and edges with one another and form chains; the Pb polyhedra share corners with one another and form chains. All the bonds between cations and anions together form sheets.
Volume 28.51 Å³/atom. Energy +14.9 meV/atom above DFT's lowest, where the learned potential had +11.8 above its own lowest of these.
On the final k-mesh, 4×3×2, the largest force is 0.034 eV/Å.
The gap is 1.32 eV, and the smallest direct one 1.50 eV.
The valence top lies at X, and is 71% Se p and 21% Ti d. Its inverse masses along x, y and z are 2.28, 0.43 and 0.12 per electron mass.
The conduction bottom lies at R_2, and is 88% Ti d and 7% Se p. Its inverse masses along x, y and z are 0.74, 0.18 and 0.03 per electron mass.
The relaxation and the bands in r²SCAN+rVV10 took 5557 s on 16 CPU cores (AMD EPYC).
In our DFT code, on that code's own k-mesh, r²SCAN without rVV10 gives a gap of 1.38 eV and the hybrid with 12.9% exact exchange 2.14 eV. That share is 1/ε∞, with ε∞ = 7.72 from r²SCAN's linear response for F2-1, since this one's own ε∞ wasn't calculated. Adding the shift gives 2.08 eV.

S91, an ordered state, has 28 atoms in the cell that was calculated.
Its relaxation, from the learned potential's structure, with the volume in Å³/atom, the pressure in GPa, the largest force in eV/Å and the energy in meV/atom above the last step's:
28.098 +0.92 0.237 +5.57
28.663 +0.59 0.235 +4.56
28.852 +0.04 0.029 +3.29
28.852 -0.01 0.110 +0.40
29.432 -0.26 0.106 +0.93
28.750 +0.06 0.035 0.00
Relaxed:
P1; a 6.351, b 10.628, c 12.233, α 81.8, β 80.2, γ 87.1
Ti 0.424 0.519 0.869
Ti 0.927 0.384 0.877
Si 0.453 0.893 0.812
Si 0.775 0.759 0.340
Si 0.020 0.507 0.345
Si 0.266 0.258 0.341
Si 0.522 0.009 0.336
Si 0.948 0.089 0.789
Pb 0.858 0.721 0.930
Pb 0.393 0.174 0.919
Se 0.373 0.458 0.352
Se 0.139 0.911 0.739
Se 0.859 0.129 0.968
Se 0.967 0.660 0.199
Se 0.840 0.610 0.486
Se 0.422 0.806 0.329
Se 0.415 0.876 0.996
Se 0.614 0.717 0.749
Se 0.651 0.063 0.706
Se 0.878 0.963 0.342
Se 0.623 0.386 0.753
Se 0.646 0.488 0.018
Se 0.448 0.163 0.194
Se 0.342 0.106 0.481
Se 0.910 0.306 0.341
Se 0.160 0.391 0.019
Se 0.130 0.265 0.714
Se 0.111 0.568 0.764
Ti has 5 or 6 Se at 2.32–2.81 Å; Si has 4 Se at 2.20–2.36 Å; Pb has 6 or 8 Se at 2.86–3.43 Å.
By those neighbours, the Ti polyhedra share edges with one another and form chains; the Si polyhedra share corners and edges with one another and form chains; the Pb polyhedra share corners with one another and form chains. All the bonds between cations and anions together form sheets.

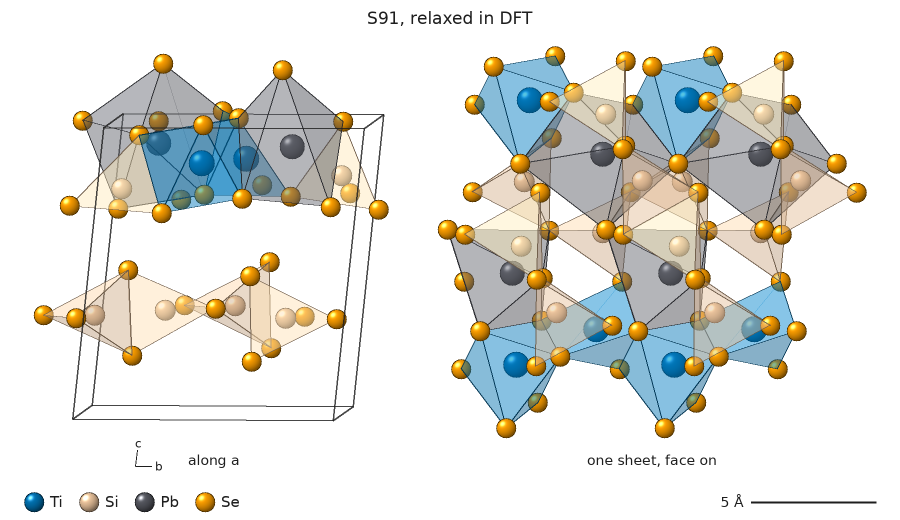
S91, relaxed in DFT, seen along a (left) and as one sheet, face on (right), with its conventional cell outlined. Polyhedra are drawn round Ti, Si and Pb.

Volume 28.75 Å³/atom. Energy +14.4 meV/atom above DFT's lowest, where the learned potential had +12.0 above its own lowest of these.
On the final k-mesh, 4×2×2, the largest force is 0.035 eV/Å.
The gap is 1.28 eV, and the smallest direct one 1.53 eV.
The valence top lies at U, and is 71% Se p and 22% Ti d. Its inverse masses along x, y and z are 2.17, 0.38 and 0.10 per electron mass.
The conduction bottom lies at V, and is 88% Ti d and 7% Se p. Its inverse masses along x, y and z are 0.81, 0.15 and 0.15 per electron mass.
The relaxation and the bands in r²SCAN+rVV10 took 6699 s on 16 CPU cores (Intel(R) Xeon(R) Processor @ 2.80GHz).
In our DFT code, on that code's own k-mesh, r²SCAN without rVV10 gives a gap of 1.35 eV and the hybrid with 12.9% exact exchange 2.11 eV. That share is 1/ε∞, with ε∞ = 7.72 from r²SCAN's linear response for F2-1, since this one's own ε∞ wasn't calculated. Adding the shift gives 2.04 eV.
The bands nearest the valence top, in eV from it:
Γ: -0.84 -0.79 -0.77 -0.68 -0.58 -0.46 -0.39 -0.03 1.51 1.59 1.67 1.95 2.11 2.17 2.41 2.48
X: -0.96 -0.94 -0.85 -0.67 -0.56 -0.47 -0.33 -0.01 1.51 1.62 1.72 2.01 2.07 2.22 2.47 2.64
Y: -0.93 -0.78 -0.72 -0.68 -0.61 -0.60 -0.40 -0.33 1.30 1.45 1.65 1.84 2.14 2.23 2.30 2.39
Z: -0.90 -0.79 -0.75 -0.64 -0.63 -0.46 -0.40 -0.04 1.53 1.58 1.69 1.95 2.10 2.20 2.41 2.47
R: -0.99 -0.94 -0.87 -0.69 -0.66 -0.50 -0.41 -0.27 1.30 1.46 1.79 1.85 2.13 2.18 2.30 2.36
T: -0.90 -0.78 -0.70 -0.67 -0.60 -0.55 -0.43 -0.33 1.31 1.46 1.66 1.83 2.18 2.22 2.25 2.35
U: -1.03 -1.01 -0.88 -0.68 -0.61 -0.51 -0.34 0.00 1.54 1.61 1.73 2.04 2.12 2.17 2.48 2.62
V: -0.99 -0.98 -0.94 -0.72 -0.64 -0.52 -0.38 -0.31 1.28 1.46 1.79 1.87 2.10 2.25 2.34 2.38
0.5 of the way from Γ to X: -0.97 -0.87 -0.80 -0.65 -0.61 -0.46 -0.35 -0.03 1.52 1.62 1.68 1.98 2.09 2.20 2.45 2.59
0.5 of the way from Y to Γ: -0.90 -0.82 -0.75 -0.69 -0.65 -0.48 -0.43 -0.27 1.41 1.50 1.71 1.87 2.14 2.19 2.27 2.56
0.5 of the way from Γ to Z: -0.88 -0.79 -0.72 -0.70 -0.59 -0.46 -0.40 -0.03 1.52 1.59 1.68 1.95 2.10 2.18 2.41 2.48
0.5 of the way from R to Γ: -0.97 -0.89 -0.74 -0.69 -0.57 -0.53 -0.44 -0.31 1.40 1.53 1.74 1.91 2.11 2.25 2.36 2.54
0.5 of the way from Γ to T: -0.89 -0.83 -0.77 -0.70 -0.65 -0.47 -0.43 -0.27 1.42 1.51 1.71 1.86 2.15 2.18 2.25 2.54
0.5 of the way from U to Γ: -0.95 -0.88 -0.82 -0.70 -0.59 -0.48 -0.34 -0.02 1.53 1.62 1.68 1.99 2.11 2.18 2.43 2.61
0.5 of the way from Γ to V: -0.98 -0.85 -0.73 -0.66 -0.56 -0.53 -0.47 -0.34 1.39 1.52 1.74 1.92 2.10 2.27 2.37 2.55
The density of states per eV and atom, smeared by 0.1 eV, against the energy in eV from the valence top. An orbital's share counts only what lies in the atoms' spheres. Energies with no states are left out. Columns: total, Si s, Si p, Ti d, Se s, Se p, Pb s, Pb p.
-8.0: 0.34 0.05 0.00 0.00 0.02 0.04 0.11 0.00
-7.8: 0.41 0.04 0.00 0.00 0.03 0.04 0.14 0.00
-7.6: 0.35 0.05 0.00 0.00 0.04 0.04 0.09 0.00
-7.4: 0.12 0.03 0.00 0.00 0.02 0.02 0.01 0.00
-7.2: 0.17 0.04 0.00 0.00 0.03 0.03 0.00 0.00
-7.0: 0.22 0.05 0.00 0.00 0.04 0.04 0.01 0.00
-6.8: 0.17 0.04 0.00 0.00 0.04 0.03 0.00 0.00
-6.6: 0.39 0.08 0.00 0.00 0.08 0.08 0.01 0.00
-6.4: 0.23 0.05 0.00 0.00 0.05 0.04 0.00 0.00
-6.2: 0.07 0.01 0.00 0.00 0.01 0.01 0.00 0.00
-5.4: 0.05 0.00 0.01 0.00 0.00 0.02 0.00 0.00
-5.2: 0.18 0.00 0.02 0.00 0.01 0.05 0.00 0.00
-5.0: 0.35 0.00 0.04 0.00 0.01 0.11 0.00 0.00
-4.8: 0.50 0.00 0.06 0.00 0.01 0.16 0.00 0.00
-4.6: 0.63 0.00 0.08 0.00 0.01 0.21 0.00 0.00
-4.4: 0.59 0.00 0.07 0.00 0.01 0.20 0.00 0.00
-4.2: 0.63 0.00 0.07 0.00 0.01 0.22 0.00 0.00
-4.0: 0.58 0.00 0.05 0.01 0.01 0.20 0.00 0.01
-3.8: 0.40 0.00 0.03 0.00 0.01 0.14 0.00 0.00
-3.6: 0.48 0.00 0.02 0.01 0.01 0.17 0.00 0.01
-3.4: 0.48 0.00 0.02 0.01 0.01 0.17 0.00 0.01
-3.2: 0.53 0.00 0.03 0.01 0.01 0.19 0.00 0.01
-3.0: 0.74 0.00 0.04 0.02 0.01 0.28 0.00 0.01
-2.8: 0.73 0.00 0.04 0.02 0.01 0.28 0.00 0.01
-2.6: 0.89 0.00 0.05 0.04 0.01 0.36 0.00 0.01
-2.4: 1.01 0.00 0.05 0.05 0.02 0.42 0.00 0.01
-2.2: 0.80 0.00 0.03 0.04 0.01 0.33 0.01 0.01
-2.0: 0.68 0.00 0.01 0.04 0.01 0.28 0.01 0.01
-1.8: 0.79 0.00 0.01 0.04 0.01 0.34 0.00 0.01
-1.6: 0.91 0.00 0.01 0.04 0.01 0.41 0.00 0.01
-1.4: 0.98 0.00 0.01 0.04 0.01 0.46 0.01 0.01
-1.2: 0.94 0.00 0.01 0.03 0.01 0.46 0.01 0.01
-1.0: 0.80 0.00 0.01 0.03 0.01 0.39 0.01 0.01
-0.8: 0.83 0.00 0.00 0.03 0.00 0.41 0.01 0.00
-0.6: 0.78 0.00 0.00 0.02 0.00 0.39 0.01 0.00
-0.4: 0.55 0.00 0.00 0.02 0.00 0.28 0.01 0.00
-0.2: 0.21 0.00 0.00 0.01 0.00 0.10 0.01 0.00
0.0: 0.07 0.00 0.00 0.01 0.00 0.03 0.00 0.00
0.2: 0.01 0.00 0.00 0.00 0.00 0.00 0.00 0.00
1.2: 0.06 0.00 0.00 0.04 0.00 0.00 0.00 0.00
1.4: 0.36 0.00 0.00 0.22 0.00 0.03 0.00 0.00
1.6: 0.41 0.00 0.00 0.24 0.00 0.04 0.00 0.01
1.8: 0.38 0.00 0.00 0.21 0.00 0.04 0.00 0.01
2.0: 0.35 0.01 0.00 0.18 0.00 0.04 0.00 0.01
2.2: 0.66 0.03 0.01 0.27 0.01 0.08 0.00 0.01
2.4: 0.60 0.04 0.01 0.17 0.01 0.09 0.00 0.02
2.6: 0.49 0.04 0.01 0.10 0.01 0.09 0.00 0.02
2.8: 0.39 0.03 0.01 0.06 0.01 0.07 0.00 0.02
3.0: 0.47 0.03 0.01 0.09 0.01 0.08 0.00 0.03
3.2: 0.65 0.04 0.02 0.12 0.02 0.12 0.00 0.04
3.4: 0.69 0.04 0.03 0.12 0.02 0.13 0.00 0.04
3.6: 0.76 0.03 0.05 0.11 0.03 0.13 0.00 0.04
3.8: 0.79 0.02 0.06 0.09 0.02 0.13 0.00 0.05
4.0: 0.77 0.02 0.06 0.06 0.02 0.13 0.00 0.05
4.2: 0.68 0.01 0.06 0.04 0.02 0.12 0.00 0.05
4.4: 0.57 0.01 0.05 0.02 0.01 0.10 0.00 0.06
4.6: 0.45 0.01 0.04 0.01 0.01 0.08 0.00 0.04
4.8: 0.37 0.00 0.04 0.01 0.01 0.06 0.00 0.03
5.0: 0.54 0.00 0.05 0.01 0.01 0.09 0.00 0.04

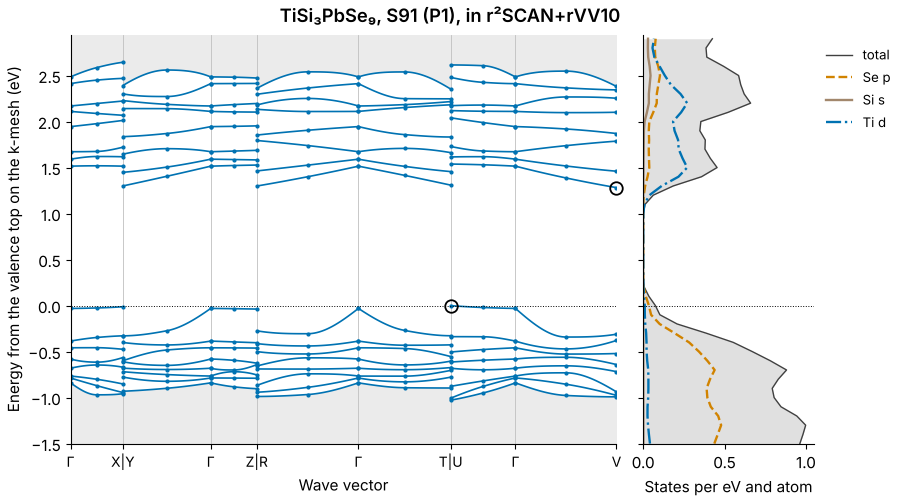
Bands and density of states of S91, in its cell of 28 atoms. The gap is 1.28 eV and indirect. The valence top lies at U with most weight on Se p, and the conduction bottom at V with most on Ti d. Dots are calculated levels and lines join them in order of energy; only 16 bands round the valence top were kept, and any others lie in the grey areas. Rings mark the band edges.

S96, an ordered state, has 42 atoms in the cell that was calculated.
Its relaxation, from the learned potential's structure, with the volume in Å³/atom, the pressure in GPa, the largest force in eV/Å and the energy in meV/atom above the last step's:
28.824 +0.85 0.270 +3.24
29.404 +0.57 0.273 +2.39
29.533 +0.03 0.073 +0.93
29.575 -0.03 0.041 +0.83
29.585 -0.04 0.039 +0.76
29.585 -0.05 0.126 +0.55
28.997 +0.21 0.128 +0.82
29.471 0.00 0.078 +0.06
29.455 +0.03 0.018 0.00
Relaxed:
P1; a 6.543, b 12.176, c 15.980, α 101.6, β 95.2, γ 93.9
Ti 0.652 0.144 0.036
Ti 0.703 0.133 0.260
Ti 0.237 0.145 0.365
Si 0.183 0.185 0.935
Si 0.991 0.662 0.171
Si 0.175 0.646 0.005
Si 0.263 0.225 0.577
Si 0.384 0.646 0.848
Si 0.566 0.663 0.686
Si 0.072 0.214 0.734
Si 0.698 0.671 0.512
Si 0.834 0.670 0.340
Pb 0.326 0.973 0.693
Pb 0.725 0.120 0.488
Pb 0.160 0.100 0.134
Se 0.510 0.620 0.979
Se 0.047 0.319 0.865
Se 0.566 0.997 0.105
Se 0.131 0.799 0.109
Se 0.018 0.510 0.063
Se 0.668 0.688 0.212
Se 0.932 0.055 0.952
Se 0.438 0.088 0.879
Se 0.370 0.282 0.056
Se 0.883 0.654 0.637
Se 0.983 0.315 0.631
Se 0.923 0.037 0.709
Se 0.541 0.799 0.805
Se 0.452 0.510 0.735
Se 0.046 0.661 0.870
Se 0.183 0.049 0.501
Se 0.442 0.310 0.494
Se 0.424 0.213 0.710
Se 0.158 0.648 0.300
Se 0.396 0.260 0.278
Se 0.491 0.001 0.329
Se 0.821 0.816 0.455
Se 0.698 0.527 0.397
Se 0.382 0.690 0.563
Se 0.979 0.000 0.270
Se 0.842 0.265 0.162
Se 0.912 0.257 0.387
Ti has 5 or 6 Se at 2.35–2.75 Å; Si has 4 Se at 2.21–2.37 Å; Pb has 4 to 6 Se at 2.82–3.34 Å (uncounted ones from 3.44).
By those neighbours, the Ti polyhedra share edges with one another and form chains; the Si polyhedra share corners and edges with one another and form isolated groups and chains; no two Pb share an anion. All the bonds between cations and anions together form sheets.

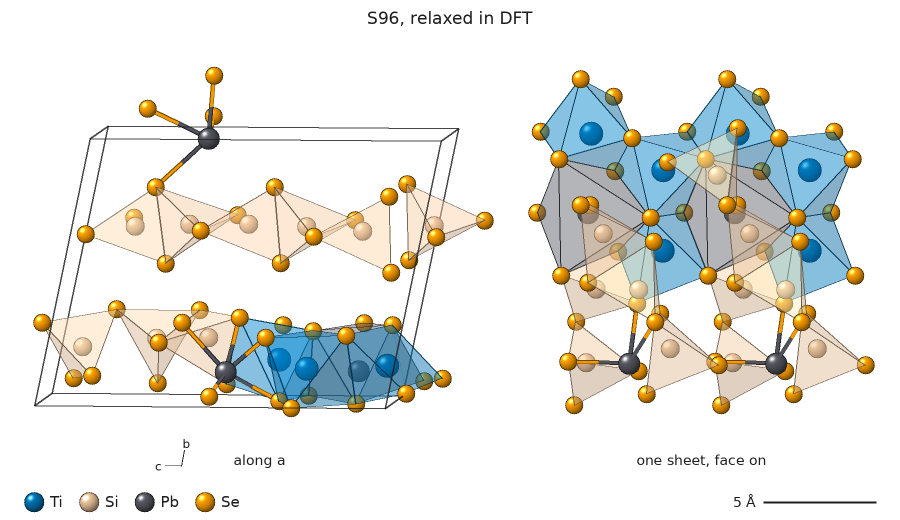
S96, relaxed in DFT, seen along a (left) and as one sheet, face on (right), with its conventional cell outlined. Polyhedra are drawn round Ti, Si and Pb where four to nine neighbours enclose it.

Volume 29.46 Å³/atom. Energy +14.4 meV/atom above DFT's lowest, where the learned potential had +12.3 above its own lowest of these.
On the final k-mesh, 4×2×2, the largest force is 0.017 eV/Å.
The gap is 1.17 eV, and the smallest direct one 1.27 eV.
The valence top lies at k = (0.000, 0.500, 0.500) in the calculated cell's axes, and is 74% Se p, 17% Ti d and 3% Pb s. Its inverse masses along x, y and z are 2.08, 0.06 and 0.42 per electron mass.
The conduction bottom lies at k = (0.500, 0.000, 0.500) in the calculated cell's axes, and is 86% Ti d and 9% Se p. Its inverse masses along x, y and z are 0.37, 0.07 and 0.14 per electron mass.
The relaxation and the bands in r²SCAN+rVV10 took 11658 s on 16 CPU cores (AMD EPYC).
In our DFT code, on that code's own k-mesh, r²SCAN without rVV10 gives a gap of 1.24 eV and the hybrid with 12.9% exact exchange 1.98 eV. That share is 1/ε∞, with ε∞ = 7.72 from r²SCAN's linear response for F2-1, since this one's own ε∞ wasn't calculated. Adding the shift gives 1.91 eV.
The density of states per eV and atom, smeared by 0.1 eV, against the energy in eV from the valence top. An orbital's share counts only what lies in the atoms' spheres. Energies with no states are left out. Columns: total, Si s, Si p, Ti d, Se s, Se p, Pb s, Pb p.
-8.0: 0.37 0.05 0.00 0.00 0.03 0.04 0.10 0.00
-7.8: 0.36 0.06 0.00 0.00 0.04 0.05 0.08 0.00
-7.6: 0.23 0.04 0.00 0.00 0.03 0.03 0.04 0.00
-7.4: 0.20 0.04 0.00 0.00 0.04 0.04 0.01 0.00
-7.2: 0.40 0.08 0.00 0.00 0.08 0.07 0.01 0.00
-7.0: 0.40 0.08 0.00 0.00 0.09 0.07 0.01 0.00
-6.8: 0.20 0.04 0.00 0.00 0.04 0.04 0.00 0.00
-6.6: 0.01 0.00 0.00 0.00 0.00 0.00 0.00 0.00
-5.8: 0.05 0.00 0.01 0.00 0.00 0.02 0.00 0.00
-5.6: 0.16 0.00 0.02 0.00 0.01 0.05 0.00 0.00
-5.4: 0.38 0.00 0.05 0.00 0.01 0.12 0.00 0.00
-5.2: 0.56 0.00 0.07 0.00 0.01 0.18 0.00 0.00
-5.0: 0.49 0.00 0.06 0.00 0.01 0.16 0.00 0.00
-4.8: 0.51 0.00 0.06 0.00 0.01 0.17 0.00 0.00
-4.6: 0.49 0.00 0.06 0.00 0.01 0.17 0.00 0.00
-4.4: 0.42 0.00 0.05 0.00 0.01 0.15 0.00 0.00
-4.2: 0.51 0.00 0.04 0.01 0.01 0.18 0.00 0.01
-4.0: 0.37 0.00 0.03 0.00 0.01 0.13 0.00 0.01
-3.8: 0.47 0.00 0.03 0.01 0.01 0.17 0.00 0.01
-3.6: 0.60 0.00 0.03 0.01 0.01 0.22 0.00 0.01
-3.4: 0.76 0.00 0.05 0.01 0.01 0.29 0.00 0.01
-3.2: 0.76 0.00 0.04 0.02 0.01 0.30 0.00 0.01
-3.0: 0.73 0.00 0.04 0.02 0.01 0.30 0.00 0.01
-2.8: 0.89 0.00 0.04 0.03 0.01 0.37 0.00 0.01
-2.6: 0.83 0.00 0.03 0.04 0.01 0.35 0.00 0.01
-2.4: 0.84 0.00 0.01 0.05 0.01 0.35 0.00 0.01
-2.2: 0.83 0.00 0.01 0.05 0.01 0.35 0.00 0.01
-2.0: 0.91 0.00 0.01 0.04 0.01 0.40 0.00 0.01
-1.8: 0.92 0.00 0.01 0.04 0.01 0.42 0.01 0.01
-1.6: 0.95 0.00 0.01 0.03 0.01 0.45 0.01 0.01
-1.4: 0.89 0.00 0.01 0.03 0.01 0.43 0.01 0.01
-1.2: 0.73 0.00 0.00 0.03 0.00 0.36 0.01 0.01
-1.0: 0.65 0.00 0.00 0.03 0.00 0.32 0.01 0.00
-0.8: 0.66 0.00 0.00 0.03 0.00 0.33 0.01 0.00
-0.6: 0.46 0.00 0.00 0.02 0.00 0.23 0.01 0.00
-0.4: 0.10 0.00 0.00 0.01 0.00 0.05 0.00 0.00
-0.2: 0.14 0.00 0.00 0.01 0.00 0.06 0.01 0.00
0.0: 0.06 0.00 0.00 0.01 0.00 0.03 0.00 0.00
1.0: 0.02 0.00 0.00 0.01 0.00 0.00 0.00 0.00
1.2: 0.28 0.00 0.00 0.17 0.00 0.02 0.00 0.00
1.4: 0.37 0.00 0.00 0.23 0.00 0.02 0.00 0.00
1.6: 0.43 0.01 0.00 0.22 0.00 0.04 0.00 0.01
1.8: 0.82 0.03 0.01 0.36 0.01 0.10 0.00 0.02
2.0: 0.69 0.04 0.01 0.25 0.01 0.10 0.00 0.02
2.2: 0.49 0.04 0.01 0.11 0.01 0.08 0.00 0.02
2.4: 0.51 0.03 0.01 0.10 0.01 0.08 0.00 0.03
2.6: 0.44 0.03 0.02 0.06 0.01 0.08 0.00 0.03
2.8: 0.38 0.03 0.02 0.05 0.01 0.06 0.00 0.03
3.0: 0.52 0.03 0.02 0.09 0.02 0.09 0.00 0.03
3.2: 0.78 0.03 0.04 0.17 0.02 0.13 0.00 0.04
3.4: 0.79 0.03 0.05 0.13 0.03 0.13 0.00 0.03
3.6: 0.79 0.02 0.07 0.08 0.03 0.13 0.00 0.04
3.8: 0.74 0.02 0.06 0.06 0.02 0.13 0.00 0.04
4.0: 0.59 0.01 0.05 0.03 0.02 0.10 0.00 0.05
4.2: 0.55 0.01 0.04 0.03 0.02 0.10 0.00 0.05
4.4: 0.56 0.01 0.04 0.02 0.01 0.10 0.00 0.06
4.6: 0.53 0.01 0.05 0.01 0.01 0.09 0.00 0.05

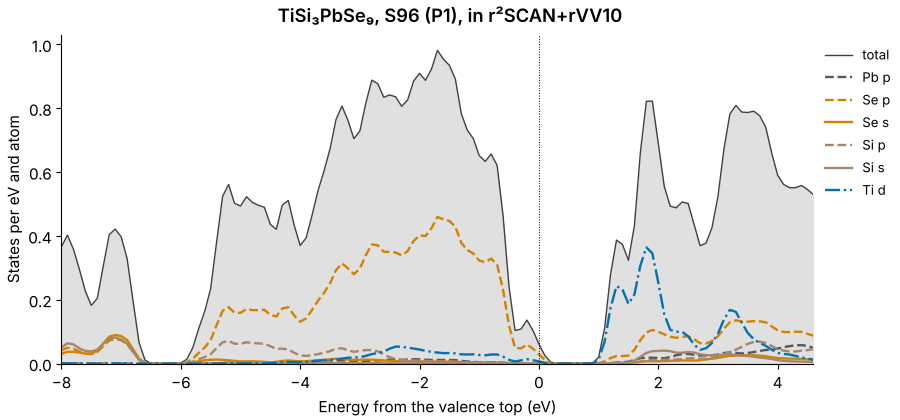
Density of states of S96, smeared by 0.1 eV. The gap on the k-mesh is 1.17 eV. The valence top has most weight on Se p, and the conduction bottom on Ti d. No bands along a path were calculated for this cell of 42 atoms.

S97, an ordered state, has 56 atoms in the cell that was calculated.
Relaxed:
P1; a 10.555, b 12.679, c 13.502, α 65.8, β 74.6, γ 87.3
Ti 0.946 0.170 0.125
Ti 0.057 0.420 0.123
Ti 0.946 0.675 0.122
Ti 0.088 0.923 0.117
Si 0.565 0.139 0.204
Si 0.291 0.851 0.650
Si 0.529 0.706 0.685
Si 0.781 0.083 0.673
Si 0.041 0.975 0.644
Si 0.382 0.393 0.205
Si 0.566 0.647 0.201
Si 0.293 0.353 0.647
Si 0.532 0.212 0.678
Si 0.776 0.577 0.682
Si 0.038 0.472 0.648
Si 0.367 0.889 0.215
Pb 0.746 0.971 0.074
Pb 0.317 0.218 0.070
Pb 0.726 0.485 0.065
Pb 0.315 0.708 0.069
Se 0.572 0.033 0.678
Se 0.522 0.264 0.291
Se 0.432 0.480 0.018
Se 0.338 0.716 0.811
Se 0.482 0.840 0.526
Se 0.247 0.034 0.638
Se 0.623 0.216 0.017
Se 0.734 0.037 0.261
Se 0.369 0.019 0.297
Se 0.097 0.805 0.626
Se 0.068 0.046 0.237
Se 0.984 0.602 0.976
Se 0.877 0.955 0.803
Se 0.940 0.098 0.514
Se 0.727 0.744 0.708
Se 0.106 0.846 0.974
Se 0.187 0.289 0.263
Se 0.866 0.299 0.232
Se 0.567 0.526 0.687
Se 0.527 0.775 0.284
Se 0.369 0.980 0.032
Se 0.345 0.222 0.807
Se 0.482 0.346 0.520
Se 0.243 0.534 0.639
Se 0.623 0.733 0.014
Se 0.732 0.542 0.257
Se 0.373 0.522 0.291
Se 0.097 0.304 0.627
Se 0.068 0.545 0.232
Se 0.998 0.101 0.976
Se 0.874 0.447 0.810
Se 0.933 0.594 0.521
Se 0.732 0.251 0.697
Se 0.108 0.348 0.978
Se 0.180 0.776 0.280
Se 0.885 0.801 0.231
Ti has 5 or 6 Se at 2.31–2.88 Å; Si has 4 Se at 2.22–2.35 Å; Pb has 5 or 8 Se at 2.87–3.47 Å (uncounted ones from 3.45).
By those neighbours, the Ti polyhedra share edges with one another and form chains; the Si polyhedra share corners and edges with one another and form chains; the Pb polyhedra share corners and edges with one another and form chains. All the bonds between cations and anions together form sheets.
Volume 28.30 Å³/atom. Energy +15.1 meV/atom above DFT's lowest, where the learned potential had +12.3 above its own lowest of these.
On the final k-mesh, 3×2×2, the largest force is 0.026 eV/Å.
The gap is 1.44 eV, and the smallest direct one 1.45 eV.
The valence top lies at k = (0.333, 0.000, 0.000) in the calculated cell's axes, and is 71% Se p, 20% Ti d and 4% Pb s. Its inverse masses along x, y and z are 0.25, 1.62 and 0.11 per electron mass.
The conduction bottom lies at k = (0.000, 0.000, 0.500) in the calculated cell's axes, and is 87% Ti d and 8% Se p. Its inverse masses along x, y and z are 0.20, -0.04 and 0.00 per electron mass.
The relaxation and the bands in r²SCAN+rVV10 took 6880 s on 16 CPU cores (Intel(R) Xeon(R) Processor @ 2.80GHz), not counting earlier runs of it.
In our DFT code, on that code's own k-mesh, r²SCAN without rVV10 gives a gap of 1.41 eV and the hybrid with 12.9% exact exchange 2.15 eV. That share is 1/ε∞, with ε∞ = 7.72 from r²SCAN's linear response for F2-1, since this one's own ε∞ wasn't calculated. Adding the shift gives 2.18 eV.
